# The electronic structure of Cr2Se2O7, state by state

The nominal charges in Cr2Se2O7 are Cr +3, Se +4 and O -2. A search with a learned interatomic potential found its low states, of which a few were chosen to stand for the rest. The states were relaxed in DFT (VASP 6.6.1, r²SCAN+rVV10, PAW, a cutoff of 600 eV, no spin-orbit coupling and no U), keeping their symmetry. They were picked by the potential's energies, as the lowest states of the close polymorphs and of some unlike ones, so some low states are left out. The relaxations used a coarser k-mesh than the final energies and bands. Spins started parallel, so other magnetic orders weren't tried here. A structure is given by its space group, its conventional cell in Å and degrees, and one atom of each site, with its Wyckoff position and fractional coordinates. Wave vectors and meshes refer to the primitive cell that was calculated, which isn't always the one printed. An atom's neighbours are those within 1.2 times the distance of its nearest, with each distance scaled by the two atoms' covalent radii, and any within the sum of those radii.

S1, an ordered state, has 22 atoms in the cell that was calculated.
Its relaxation, from the learned potential's structure, with the volume in Å³/atom, the pressure in GPa, the largest force in eV/Å and the energy in meV/atom above the last step's:
12.435 +2.48 0.743 +3.81
12.509 -0.08 0.110 +0.28
12.529 -0.05 0.042 +0.07
12.514 +0.02 0.027 0.00
Relaxed:
P-1; a 5.080, b 7.226, c 8.071, α 74.7, β 74.5, γ 87.3
Cr 2i 0.714 0.321 0.281
Cr 2i 0.174 0.525 0.329
Se 2i 0.270 0.140 0.648
Se 2i 0.313 0.252 0.029
O 2i 0.432 0.418 0.822
O 2i 0.035 0.783 0.249
O 2i 0.333 0.270 0.421
O 2i 0.105 0.403 0.140
O 2i 0.403 0.778 0.900
O 2i 0.182 0.575 0.550
O 2i 0.165 0.931 0.624
Cr has 6 O at 1.89–2.06 Å; Se has 3 O at 1.68–1.78 Å.
By those neighbours, the Cr polyhedra share corners and edges with one another and form chains; no two Se share an anion. All the bonds between cations and anions together form a three-dimensional network.

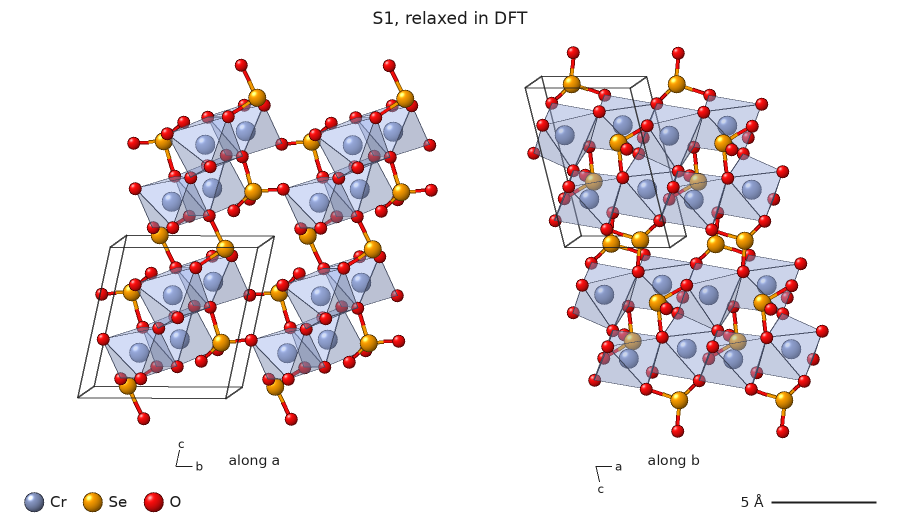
S1, relaxed in DFT, seen along a (left) and along b (right), with its conventional cell outlined. Polyhedra are drawn round Cr.

Volume 12.51 Å³/atom. Energy 0.0 meV/atom above DFT's lowest, where the learned potential had 0.0 above its own lowest of these.
On the final k-mesh, 5×4×3, the largest force is 0.028 eV/Å.
The gap is 1.58 eV, and the smallest direct one 1.67 eV.
The valence top lies at T_2 in the up spin, and is, by the weights at the k-mesh's own edge, 66% Cr d and 31% O p. Its inverse masses along x, y and z are 0.08, 0.06 and 0.26 per electron mass.
The conduction bottom lies at V_2 in the up spin, and is, by the weights at the k-mesh's own edge, 66% Cr d, 12% Se p, 10% O p, 6% O s and 3% Se d. Its inverse masses along x, y and z are 0.24, 0.92 and 0.72 per electron mass.
The net moment's size is 12.00 μB for the 22 atoms, with O 0.00 to 0.06 and Cr 2.65 in the atoms' spheres.
The relaxation and the bands in r²SCAN+rVV10 took 3421 s on 16 CPU cores (Intel(R) Xeon(R) Processor).
The bands nearest the valence top, in eV from it, for the up spin:
Γ: -1.08 -1.05 -0.95 -0.90 -0.89 -0.42 -0.18 -0.13 1.92 2.14 2.28 2.37 2.49 2.81 3.09 3.24
X: -1.15 -1.04 -0.87 -0.86 -0.72 -0.46 -0.17 -0.17 1.69 2.06 2.41 2.49 2.51 2.71 3.31 3.33
Y: -1.05 -1.03 -0.88 -0.83 -0.80 -0.47 -0.15 -0.08 1.77 2.22 2.31 2.42 2.56 2.66 3.15 3.17
Z: -1.14 -1.05 -0.88 -0.87 -0.77 -0.42 -0.14 -0.13 1.92 2.10 2.29 2.48 2.65 2.76 3.02 3.28
R_2: -1.09 -0.99 -0.98 -0.88 -0.75 -0.45 -0.26 -0.01 1.95 2.08 2.21 2.40 2.50 2.89 2.91 3.15
T_2: -1.08 -1.07 -1.01 -0.89 -0.83 -0.44 -0.13 0.01 1.92 2.00 2.15 2.35 2.64 3.09 3.12 3.29
U_2: -1.09 -0.92 -0.89 -0.83 -0.66 -0.46 -0.19 -0.16 2.02 2.07 2.36 2.54 2.57 2.63 2.91 3.30
V_2: -1.06 -0.94 -0.85 -0.79 -0.75 -0.48 -0.29 -0.08 1.59 2.09 2.21 2.40 2.64 2.70 3.02 3.50
0.1 of the way from Γ to X: -1.08 -1.04 -0.95 -0.89 -0.88 -0.42 -0.18 -0.13 1.91 2.13 2.29 2.38 2.49 2.81 3.10 3.24
0.2 of the way from Γ to X: -1.08 -1.03 -0.95 -0.89 -0.88 -0.43 -0.18 -0.13 1.88 2.11 2.30 2.40 2.50 2.81 3.10 3.25
0.3 of the way from Γ to X: -1.08 -1.02 -0.95 -0.88 -0.86 -0.43 -0.18 -0.14 1.84 2.10 2.31 2.43 2.51 2.81 3.12 3.27
0.4 of the way from Γ to X: -1.07 -1.02 -0.94 -0.87 -0.83 -0.43 -0.18 -0.14 1.81 2.08 2.32 2.45 2.52 2.80 3.14 3.29
0.5 of the way from Γ to X: -1.07 -1.03 -0.93 -0.86 -0.81 -0.44 -0.18 -0.14 1.77 2.07 2.33 2.47 2.54 2.79 3.17 3.31
0.6 of the way from Γ to X: -1.07 -1.04 -0.92 -0.86 -0.78 -0.45 -0.18 -0.15 1.74 2.07 2.34 2.48 2.54 2.77 3.20 3.33
0.7 of the way from Γ to X: -1.09 -1.04 -0.90 -0.86 -0.76 -0.45 -0.18 -0.16 1.72 2.06 2.36 2.49 2.54 2.74 3.23 3.34
0.8 of the way from Γ to X: -1.11 -1.04 -0.89 -0.85 -0.74 -0.46 -0.18 -0.16 1.70 2.06 2.38 2.50 2.52 2.73 3.26 3.35
0.9 of the way from Γ to X: -1.14 -1.04 -0.88 -0.85 -0.73 -0.46 -0.18 -0.17 1.70 2.06 2.40 2.50 2.51 2.71 3.29 3.34
0.1 of the way from Y to Γ: -1.05 -1.03 -0.88 -0.83 -0.80 -0.47 -0.16 -0.08 1.77 2.21 2.32 2.42 2.51 2.72 3.14 3.17
0.2 of the way from Y to Γ: -1.05 -1.04 -0.89 -0.84 -0.80 -0.47 -0.17 -0.07 1.78 2.21 2.33 2.44 2.46 2.82 3.11 3.14
0.3 of the way from Y to Γ: -1.08 -1.05 -0.89 -0.85 -0.80 -0.47 -0.18 -0.07 1.79 2.19 2.33 2.44 2.46 2.93 3.08 3.13
0.4 of the way from Y to Γ: -1.10 -1.05 -0.90 -0.86 -0.81 -0.46 -0.19 -0.07 1.81 2.17 2.32 2.44 2.48 2.99 3.05 3.18
0.5 of the way from Y to Γ: -1.12 -1.04 -0.91 -0.86 -0.82 -0.45 -0.20 -0.07 1.83 2.15 2.31 2.44 2.50 2.98 3.03 3.24
0.6 of the way from Y to Γ: -1.13 -1.04 -0.92 -0.87 -0.83 -0.44 -0.21 -0.08 1.85 2.14 2.30 2.44 2.51 2.93 3.03 3.23
0.7 of the way from Y to Γ: -1.13 -1.04 -0.93 -0.88 -0.85 -0.44 -0.21 -0.09 1.87 2.13 2.29 2.42 2.51 2.89 3.04 3.22
0.8 of the way from Y to Γ: -1.11 -1.05 -0.93 -0.89 -0.86 -0.43 -0.20 -0.11 1.90 2.13 2.29 2.40 2.50 2.85 3.07 3.22
0.9 of the way from Y to Γ: -1.08 -1.06 -0.94 -0.90 -0.88 -0.43 -0.18 -0.12 1.91 2.14 2.28 2.38 2.49 2.82 3.09 3.23
0.1 of the way from Γ to Z: -1.08 -1.05 -0.95 -0.90 -0.88 -0.42 -0.18 -0.13 1.92 2.14 2.28 2.37 2.49 2.82 3.10 3.24
0.2 of the way from Γ to Z: -1.09 -1.04 -0.94 -0.90 -0.88 -0.43 -0.17 -0.13 1.92 2.13 2.29 2.37 2.50 2.83 3.10 3.24
0.3 of the way from Γ to Z: -1.09 -1.04 -0.92 -0.90 -0.87 -0.43 -0.17 -0.13 1.92 2.12 2.30 2.36 2.52 2.85 3.10 3.24
0.4 of the way from Γ to Z: -1.10 -1.04 -0.90 -0.90 -0.85 -0.43 -0.16 -0.13 1.92 2.12 2.31 2.37 2.53 2.88 3.09 3.25
0.5 of the way from Γ to Z: -1.11 -1.04 -0.89 -0.89 -0.84 -0.43 -0.15 -0.13 1.91 2.11 2.31 2.39 2.53 2.90 3.07 3.25
0.6 of the way from Γ to Z: -1.12 -1.04 -0.89 -0.88 -0.82 -0.43 -0.15 -0.13 1.91 2.11 2.30 2.42 2.54 2.93 3.03 3.26
0.7 of the way from Γ to Z: -1.12 -1.05 -0.89 -0.88 -0.80 -0.43 -0.15 -0.13 1.91 2.10 2.30 2.46 2.54 2.93 2.99 3.27
0.8 of the way from Γ to Z: -1.13 -1.05 -0.89 -0.87 -0.78 -0.42 -0.14 -0.13 1.92 2.10 2.29 2.48 2.57 2.87 3.00 3.27
0.9 of the way from Γ to Z: -1.13 -1.05 -0.88 -0.87 -0.77 -0.42 -0.14 -0.13 1.92 2.10 2.29 2.48 2.62 2.80 3.01 3.28
0.1 of the way from R_2 to Γ: -1.09 -0.98 -0.97 -0.88 -0.76 -0.46 -0.26 -0.02 1.92 2.11 2.21 2.40 2.50 2.89 2.92 3.15
0.2 of the way from R_2 to Γ: -1.09 -0.98 -0.94 -0.88 -0.77 -0.46 -0.25 -0.03 1.86 2.14 2.23 2.42 2.52 2.88 2.94 3.17
0.3 of the way from R_2 to Γ: -1.09 -0.97 -0.93 -0.89 -0.78 -0.46 -0.23 -0.04 1.80 2.15 2.25 2.43 2.55 2.86 2.97 3.21
0.4 of the way from R_2 to Γ: -1.07 -0.97 -0.93 -0.89 -0.78 -0.47 -0.22 -0.05 1.75 2.15 2.28 2.44 2.57 2.85 3.00 3.26
0.5 of the way from R_2 to Γ: -1.07 -0.99 -0.94 -0.87 -0.79 -0.46 -0.21 -0.07 1.74 2.14 2.30 2.44 2.59 2.84 3.02 3.31
0.6 of the way from R_2 to Γ: -1.09 -1.00 -0.93 -0.86 -0.81 -0.45 -0.20 -0.09 1.74 2.13 2.31 2.45 2.59 2.83 3.04 3.30
0.7 of the way from R_2 to Γ: -1.12 -1.00 -0.93 -0.86 -0.84 -0.44 -0.19 -0.11 1.78 2.13 2.31 2.46 2.56 2.83 3.08 3.26
0.8 of the way from R_2 to Γ: -1.11 -1.02 -0.93 -0.87 -0.87 -0.43 -0.18 -0.12 1.83 2.13 2.30 2.45 2.51 2.82 3.10 3.23
0.9 of the way from R_2 to Γ: -1.08 -1.05 -0.94 -0.89 -0.88 -0.43 -0.18 -0.13 1.89 2.13 2.29 2.40 2.49 2.82 3.10 3.23
0.1 of the way from Γ to T_2: -1.08 -1.07 -0.93 -0.90 -0.88 -0.42 -0.18 -0.12 1.91 2.12 2.29 2.39 2.50 2.82 3.08 3.23
0.2 of the way from Γ to T_2: -1.11 -1.06 -0.93 -0.88 -0.87 -0.43 -0.18 -0.10 1.88 2.09 2.32 2.45 2.53 2.82 3.05 3.23
0.3 of the way from Γ to T_2: -1.12 -1.04 -0.94 -0.88 -0.84 -0.44 -0.18 -0.08 1.85 2.05 2.33 2.52 2.57 2.82 2.99 3.25
0.4 of the way from Γ to T_2: -1.12 -1.04 -0.95 -0.88 -0.81 -0.44 -0.18 -0.05 1.84 2.02 2.33 2.56 2.63 2.81 2.95 3.28
0.5 of the way from Γ to T_2: -1.11 -1.05 -0.95 -0.87 -0.80 -0.45 -0.17 -0.03 1.84 1.99 2.31 2.58 2.64 2.83 2.95 3.30
0.6 of the way from Γ to T_2: -1.11 -1.07 -0.97 -0.87 -0.80 -0.45 -0.15 -0.01 1.86 1.98 2.28 2.54 2.63 2.91 2.98 3.31
0.7 of the way from Γ to T_2: -1.11 -1.08 -0.98 -0.87 -0.81 -0.45 -0.14 0.00 1.88 1.98 2.24 2.47 2.63 2.99 3.01 3.31
0.8 of the way from Γ to T_2: -1.11 -1.07 -1.00 -0.87 -0.82 -0.44 -0.13 0.01 1.90 1.98 2.19 2.41 2.64 3.04 3.07 3.30
0.9 of the way from Γ to T_2: -1.09 -1.06 -1.01 -0.88 -0.83 -0.44 -0.13 0.01 1.92 1.99 2.16 2.37 2.64 3.07 3.11 3.29
0.1 of the way from U_2 to Γ: -1.09 -0.92 -0.89 -0.83 -0.67 -0.46 -0.19 -0.16 2.01 2.06 2.38 2.51 2.58 2.66 2.92 3.30
0.2 of the way from U_2 to Γ: -1.09 -0.93 -0.89 -0.84 -0.69 -0.45 -0.20 -0.15 1.96 2.05 2.40 2.47 2.58 2.74 2.93 3.29
0.3 of the way from U_2 to Γ: -1.09 -0.94 -0.88 -0.85 -0.71 -0.45 -0.20 -0.14 1.91 2.06 2.38 2.47 2.57 2.82 2.96 3.29
0.4 of the way from U_2 to Γ: -1.09 -0.95 -0.89 -0.86 -0.75 -0.44 -0.20 -0.14 1.86 2.07 2.34 2.47 2.56 2.88 3.03 3.28
0.5 of the way from U_2 to Γ: -1.10 -0.96 -0.89 -0.87 -0.78 -0.44 -0.19 -0.13 1.84 2.09 2.31 2.47 2.55 2.89 3.11 3.27
0.6 of the way from U_2 to Γ: -1.10 -0.97 -0.90 -0.88 -0.82 -0.43 -0.19 -0.13 1.83 2.10 2.29 2.46 2.54 2.88 3.16 3.26
0.7 of the way from U_2 to Γ: -1.10 -0.99 -0.92 -0.88 -0.85 -0.43 -0.18 -0.13 1.85 2.12 2.28 2.44 2.52 2.86 3.16 3.25
0.8 of the way from U_2 to Γ: -1.10 -1.01 -0.94 -0.89 -0.88 -0.43 -0.18 -0.13 1.88 2.13 2.28 2.41 2.50 2.84 3.13 3.24
0.9 of the way from U_2 to Γ: -1.09 -1.03 -0.94 -0.89 -0.89 -0.42 -0.18 -0.13 1.91 2.14 2.28 2.38 2.49 2.82 3.10 3.24
0.1 of the way from Γ to V_2: -1.10 -1.04 -0.94 -0.89 -0.88 -0.42 -0.19 -0.12 1.91 2.12 2.29 2.39 2.50 2.83 3.08 3.24
0.2 of the way from Γ to V_2: -1.12 -1.03 -0.93 -0.88 -0.86 -0.43 -0.20 -0.10 1.87 2.08 2.33 2.42 2.54 2.86 3.06 3.26
0.3 of the way from Γ to V_2: -1.11 -1.03 -0.93 -0.87 -0.81 -0.44 -0.22 -0.08 1.83 2.04 2.36 2.46 2.57 2.89 3.02 3.31
0.4 of the way from Γ to V_2: -1.09 -1.04 -0.93 -0.87 -0.77 -0.45 -0.22 -0.08 1.78 2.02 2.39 2.49 2.59 2.92 3.01 3.35
0.5 of the way from Γ to V_2: -1.05 -1.05 -0.92 -0.86 -0.74 -0.46 -0.23 -0.08 1.74 2.01 2.40 2.50 2.59 2.95 3.00 3.32
0.6 of the way from Γ to V_2: -1.06 -1.01 -0.91 -0.86 -0.72 -0.47 -0.23 -0.08 1.70 2.02 2.38 2.46 2.60 2.92 2.99 3.36
0.7 of the way from Γ to V_2: -1.07 -0.97 -0.89 -0.85 -0.71 -0.47 -0.25 -0.08 1.66 2.04 2.34 2.42 2.62 2.85 3.01 3.45
0.8 of the way from Γ to V_2: -1.07 -0.95 -0.87 -0.83 -0.72 -0.48 -0.27 -0.08 1.63 2.07 2.27 2.40 2.63 2.77 3.02 3.50
0.9 of the way from Γ to V_2: -1.06 -0.94 -0.86 -0.81 -0.73 -0.48 -0.28 -0.08 1.60 2.09 2.23 2.40 2.63 2.72 3.02 3.50
The bands nearest the valence top, in eV from it, for the down spin:
Γ: -2.92 -2.77 -2.69 -2.61 -2.38 -2.12 -2.04 -1.76 2.37 2.42 2.46 2.72 2.74 2.98 3.01 3.13
X: -2.90 -2.88 -2.58 -2.54 -2.37 -2.37 -1.91 -1.85 2.42 2.47 2.50 2.60 2.69 2.98 3.00 3.04
Y: -2.90 -2.87 -2.86 -2.79 -2.60 -2.27 -1.86 -1.64 2.19 2.39 2.57 2.64 2.77 2.95 3.04 3.05
Z: -2.95 -2.84 -2.62 -2.62 -2.53 -2.08 -2.00 -1.69 2.06 2.47 2.59 2.75 2.76 2.91 3.08 3.21
R_2: -2.95 -2.74 -2.58 -2.53 -2.40 -2.26 -2.07 -1.87 2.00 2.25 2.28 2.41 2.86 2.96 3.00 3.05
T_2: -2.94 -2.79 -2.76 -2.66 -2.63 -2.29 -1.88 -1.62 2.06 2.22 2.40 2.60 2.76 2.91 2.96 3.08
U_2: -3.04 -2.86 -2.59 -2.53 -2.36 -2.25 -2.00 -1.89 1.95 2.40 2.67 2.76 2.80 3.06 3.10 3.15
V_2: -2.92 -2.72 -2.69 -2.44 -2.43 -2.29 -2.10 -1.89 2.20 2.30 2.48 2.54 2.58 2.83 2.98 3.10
0.1 of the way from Γ to X: -2.92 -2.77 -2.70 -2.61 -2.38 -2.13 -2.04 -1.76 2.37 2.42 2.47 2.72 2.73 2.96 3.02 3.12
0.2 of the way from Γ to X: -2.93 -2.77 -2.70 -2.61 -2.38 -2.13 -2.04 -1.76 2.36 2.41 2.50 2.71 2.73 2.93 3.04 3.09
0.3 of the way from Γ to X: -2.92 -2.78 -2.71 -2.61 -2.37 -2.14 -2.04 -1.76 2.36 2.40 2.53 2.69 2.72 2.91 3.05 3.08
0.4 of the way from Γ to X: -2.91 -2.79 -2.70 -2.62 -2.37 -2.16 -2.04 -1.77 2.36 2.40 2.56 2.67 2.72 2.91 3.05 3.07
0.5 of the way from Γ to X: -2.90 -2.80 -2.70 -2.62 -2.37 -2.19 -2.02 -1.77 2.37 2.40 2.59 2.63 2.71 2.92 3.05 3.07
0.6 of the way from Γ to X: -2.89 -2.82 -2.68 -2.61 -2.37 -2.22 -2.01 -1.78 2.38 2.40 2.60 2.62 2.69 2.93 3.04 3.06
0.7 of the way from Γ to X: -2.89 -2.84 -2.65 -2.60 -2.37 -2.26 -1.98 -1.80 2.39 2.42 2.57 2.64 2.67 2.95 3.03 3.06
0.8 of the way from Γ to X: -2.89 -2.87 -2.61 -2.58 -2.37 -2.30 -1.95 -1.81 2.40 2.43 2.54 2.63 2.68 2.96 3.02 3.05
0.9 of the way from Γ to X: -2.90 -2.88 -2.59 -2.56 -2.37 -2.35 -1.92 -1.84 2.42 2.46 2.52 2.61 2.69 2.97 3.01 3.04
0.1 of the way from Y to Γ: -2.91 -2.86 -2.85 -2.79 -2.59 -2.27 -1.87 -1.65 2.18 2.39 2.57 2.66 2.78 2.94 3.01 3.08
0.2 of the way from Y to Γ: -2.92 -2.85 -2.81 -2.80 -2.56 -2.25 -1.89 -1.66 2.17 2.39 2.57 2.68 2.81 2.91 3.00 3.12
0.3 of the way from Y to Γ: -2.92 -2.84 -2.79 -2.77 -2.53 -2.24 -1.91 -1.67 2.17 2.40 2.58 2.71 2.84 2.88 3.00 3.12
0.4 of the way from Y to Γ: -2.93 -2.81 -2.78 -2.74 -2.50 -2.22 -1.94 -1.69 2.17 2.41 2.60 2.73 2.81 2.88 2.99 3.10
0.5 of the way from Y to Γ: -2.93 -2.79 -2.77 -2.71 -2.46 -2.19 -1.98 -1.70 2.18 2.42 2.61 2.73 2.80 2.89 2.98 3.09
0.6 of the way from Y to Γ: -2.94 -2.77 -2.74 -2.68 -2.44 -2.17 -2.01 -1.72 2.20 2.43 2.61 2.69 2.84 2.86 2.98 3.09
0.7 of the way from Y to Γ: -2.94 -2.77 -2.71 -2.66 -2.41 -2.14 -2.04 -1.74 2.24 2.44 2.59 2.68 2.81 2.88 2.99 3.10
0.8 of the way from Y to Γ: -2.93 -2.76 -2.70 -2.63 -2.40 -2.13 -2.05 -1.75 2.29 2.43 2.54 2.69 2.77 2.93 3.00 3.11
0.9 of the way from Y to Γ: -2.92 -2.76 -2.70 -2.62 -2.39 -2.12 -2.04 -1.76 2.34 2.43 2.49 2.71 2.74 2.96 3.01 3.13
0.1 of the way from Γ to Z: -2.92 -2.78 -2.70 -2.60 -2.39 -2.12 -2.04 -1.76 2.37 2.38 2.51 2.72 2.73 2.97 3.01 3.14
0.2 of the way from Γ to Z: -2.92 -2.82 -2.69 -2.59 -2.40 -2.11 -2.04 -1.75 2.31 2.39 2.57 2.71 2.73 2.96 3.01 3.14
0.3 of the way from Γ to Z: -2.92 -2.86 -2.68 -2.58 -2.42 -2.09 -2.05 -1.74 2.25 2.41 2.61 2.70 2.74 2.94 3.01 3.16
0.4 of the way from Γ to Z: -2.96 -2.86 -2.67 -2.57 -2.44 -2.08 -2.05 -1.73 2.20 2.43 2.62 2.69 2.77 2.92 2.99 3.17
0.5 of the way from Γ to Z: -3.02 -2.84 -2.65 -2.57 -2.47 -2.06 -2.05 -1.72 2.15 2.46 2.60 2.70 2.81 2.91 2.98 3.19
0.6 of the way from Γ to Z: -3.04 -2.83 -2.64 -2.57 -2.50 -2.06 -2.04 -1.71 2.12 2.48 2.58 2.70 2.83 2.91 2.97 3.20
0.7 of the way from Γ to Z: -3.03 -2.82 -2.63 -2.59 -2.51 -2.07 -2.02 -1.71 2.09 2.49 2.57 2.71 2.82 2.92 2.98 3.22
0.8 of the way from Γ to Z: -3.00 -2.82 -2.62 -2.60 -2.52 -2.07 -2.01 -1.70 2.07 2.48 2.58 2.72 2.80 2.92 3.02 3.22
0.9 of the way from Γ to Z: -2.97 -2.83 -2.62 -2.62 -2.53 -2.08 -2.00 -1.70 2.06 2.48 2.59 2.73 2.78 2.91 3.06 3.21
0.1 of the way from R_2 to Γ: -2.90 -2.75 -2.58 -2.52 -2.44 -2.22 -2.07 -1.86 2.01 2.24 2.31 2.41 2.86 2.93 2.95 3.10
0.2 of the way from R_2 to Γ: -2.85 -2.77 -2.57 -2.54 -2.48 -2.16 -2.09 -1.85 2.04 2.23 2.34 2.44 2.85 2.87 2.92 3.13
0.3 of the way from R_2 to Γ: -2.83 -2.81 -2.59 -2.56 -2.45 -2.12 -2.10 -1.83 2.07 2.22 2.36 2.50 2.81 2.87 2.89 3.11
0.4 of the way from R_2 to Γ: -2.91 -2.78 -2.61 -2.57 -2.42 -2.12 -2.08 -1.81 2.11 2.24 2.38 2.57 2.80 2.85 2.91 3.05
0.5 of the way from R_2 to Γ: -2.97 -2.77 -2.62 -2.58 -2.39 -2.12 -2.07 -1.79 2.13 2.29 2.40 2.63 2.81 2.84 2.92 3.02
0.6 of the way from R_2 to Γ: -2.98 -2.76 -2.62 -2.59 -2.38 -2.12 -2.06 -1.78 2.16 2.35 2.44 2.69 2.76 2.85 2.92 3.05
0.7 of the way from R_2 to Γ: -2.96 -2.77 -2.64 -2.59 -2.37 -2.12 -2.06 -1.77 2.19 2.39 2.51 2.71 2.74 2.82 2.97 3.09
0.8 of the way from R_2 to Γ: -2.95 -2.77 -2.66 -2.60 -2.37 -2.12 -2.06 -1.76 2.25 2.41 2.55 2.68 2.75 2.85 3.02 3.10
0.9 of the way from R_2 to Γ: -2.93 -2.77 -2.68 -2.61 -2.38 -2.12 -2.04 -1.76 2.32 2.42 2.51 2.71 2.74 2.92 3.03 3.12
0.1 of the way from Γ to T_2: -2.93 -2.77 -2.70 -2.61 -2.39 -2.12 -2.04 -1.75 2.33 2.44 2.48 2.72 2.74 2.95 3.02 3.12
0.2 of the way from Γ to T_2: -2.96 -2.78 -2.71 -2.60 -2.41 -2.12 -2.05 -1.74 2.28 2.42 2.52 2.72 2.76 2.92 3.02 3.10
0.3 of the way from Γ to T_2: -2.97 -2.80 -2.72 -2.58 -2.44 -2.13 -2.04 -1.71 2.23 2.39 2.54 2.72 2.78 2.89 3.00 3.08
0.4 of the way from Γ to T_2: -2.96 -2.83 -2.73 -2.58 -2.48 -2.16 -2.01 -1.69 2.18 2.35 2.55 2.72 2.81 2.87 2.98 3.05
0.5 of the way from Γ to T_2: -2.93 -2.87 -2.74 -2.58 -2.52 -2.19 -1.98 -1.67 2.14 2.32 2.55 2.70 2.82 2.87 2.97 3.04
0.6 of the way from Γ to T_2: -2.92 -2.88 -2.75 -2.60 -2.56 -2.22 -1.95 -1.65 2.11 2.28 2.55 2.66 2.81 2.87 2.95 3.05
0.7 of the way from Γ to T_2: -2.95 -2.86 -2.76 -2.62 -2.58 -2.25 -1.92 -1.63 2.09 2.26 2.52 2.63 2.79 2.87 2.95 3.05
0.8 of the way from Γ to T_2: -2.94 -2.85 -2.75 -2.64 -2.61 -2.27 -1.90 -1.63 2.07 2.24 2.46 2.62 2.77 2.88 2.96 3.06
0.9 of the way from Γ to T_2: -2.93 -2.82 -2.74 -2.65 -2.63 -2.28 -1.89 -1.62 2.06 2.23 2.42 2.61 2.76 2.90 2.96 3.07
0.1 of the way from U_2 to Γ: -3.04 -2.87 -2.60 -2.53 -2.37 -2.24 -2.00 -1.88 1.96 2.41 2.67 2.74 2.82 3.04 3.11 3.17
0.2 of the way from U_2 to Γ: -3.03 -2.90 -2.63 -2.52 -2.38 -2.21 -2.01 -1.86 1.97 2.42 2.66 2.71 2.85 3.01 3.12 3.19
0.3 of the way from U_2 to Γ: -3.03 -2.91 -2.68 -2.50 -2.40 -2.18 -2.02 -1.84 1.99 2.45 2.64 2.68 2.89 2.98 3.13 3.15
0.4 of the way from U_2 to Γ: -3.04 -2.91 -2.71 -2.50 -2.40 -2.15 -2.04 -1.82 2.02 2.48 2.60 2.67 2.92 2.95 3.05 3.15
0.5 of the way from U_2 to Γ: -3.01 -2.90 -2.72 -2.53 -2.39 -2.12 -2.05 -1.80 2.07 2.50 2.58 2.67 2.92 2.95 2.98 3.15
0.6 of the way from U_2 to Γ: -2.96 -2.90 -2.71 -2.56 -2.38 -2.11 -2.05 -1.78 2.12 2.47 2.59 2.68 2.87 2.91 3.00 3.14
0.7 of the way from U_2 to Γ: -2.93 -2.88 -2.67 -2.60 -2.38 -2.12 -2.05 -1.77 2.19 2.43 2.62 2.69 2.79 2.91 3.04 3.13
0.8 of the way from U_2 to Γ: -2.92 -2.83 -2.65 -2.63 -2.38 -2.12 -2.04 -1.76 2.26 2.40 2.61 2.70 2.74 2.92 3.06 3.11
0.9 of the way from U_2 to Γ: -2.92 -2.79 -2.67 -2.62 -2.38 -2.12 -2.04 -1.76 2.34 2.38 2.53 2.71 2.74 2.95 3.04 3.12
0.1 of the way from Γ to V_2: -2.93 -2.78 -2.69 -2.63 -2.39 -2.13 -2.04 -1.75 2.34 2.41 2.51 2.72 2.75 2.98 3.01 3.11
0.2 of the way from Γ to V_2: -2.93 -2.81 -2.72 -2.64 -2.41 -2.14 -2.05 -1.74 2.28 2.42 2.57 2.72 2.78 2.99 3.01 3.09
0.3 of the way from Γ to V_2: -2.91 -2.85 -2.76 -2.64 -2.43 -2.15 -2.07 -1.73 2.23 2.44 2.63 2.70 2.82 2.96 3.03 3.09
0.4 of the way from Γ to V_2: -2.91 -2.86 -2.77 -2.64 -2.45 -2.17 -2.08 -1.72 2.18 2.46 2.65 2.70 2.85 2.93 3.04 3.06
0.5 of the way from Γ to V_2: -2.96 -2.83 -2.75 -2.64 -2.46 -2.18 -2.10 -1.74 2.15 2.46 2.61 2.76 2.84 2.88 3.00 3.05
0.6 of the way from Γ to V_2: -2.97 -2.81 -2.70 -2.65 -2.46 -2.19 -2.11 -1.76 2.13 2.46 2.56 2.75 2.77 2.88 2.99 3.03
0.7 of the way from Γ to V_2: -2.94 -2.81 -2.69 -2.61 -2.45 -2.21 -2.11 -1.80 2.13 2.43 2.52 2.67 2.70 2.92 2.96 3.03
0.8 of the way from Γ to V_2: -2.90 -2.80 -2.69 -2.55 -2.44 -2.23 -2.11 -1.84 2.15 2.38 2.49 2.61 2.62 2.89 2.98 3.04
0.9 of the way from Γ to V_2: -2.91 -2.75 -2.68 -2.49 -2.42 -2.27 -2.10 -1.88 2.18 2.33 2.48 2.56 2.59 2.85 2.98 3.08
The density of states per eV and atom, smeared by 0.1 eV, against the energy in eV from the valence top. An orbital's share counts only what lies in the atoms' spheres. Energies with no states are left out. Columns: total, O p, Cr d, Se p, Se d, up, down.
-8.0: 0.55 0.27 0.02 0.11 0.01 0.22 0.33
-7.8: 0.46 0.22 0.02 0.09 0.00 0.24 0.22
-7.6: 0.50 0.23 0.02 0.10 0.00 0.25 0.25
-7.4: 0.52 0.24 0.02 0.10 0.00 0.28 0.24
-7.2: 0.60 0.28 0.02 0.12 0.01 0.28 0.32
-7.0: 0.46 0.21 0.01 0.09 0.00 0.20 0.26
-6.8: 0.39 0.17 0.01 0.08 0.00 0.20 0.19
-6.6: 0.36 0.16 0.01 0.07 0.00 0.18 0.18
-6.4: 0.29 0.13 0.01 0.05 0.00 0.12 0.17
-6.2: 0.19 0.09 0.02 0.02 0.00 0.12 0.07
-6.0: 0.21 0.11 0.02 0.01 0.00 0.19 0.02
-5.8: 0.43 0.24 0.04 0.01 0.01 0.26 0.17
-5.6: 0.57 0.32 0.06 0.01 0.01 0.31 0.27
-5.4: 0.58 0.33 0.06 0.01 0.01 0.32 0.26
-5.2: 0.70 0.40 0.07 0.02 0.01 0.37 0.33
-5.0: 0.70 0.41 0.07 0.02 0.01 0.35 0.35
-4.8: 0.68 0.40 0.07 0.02 0.01 0.34 0.34
-4.6: 0.65 0.38 0.06 0.02 0.01 0.30 0.34
-4.4: 0.68 0.41 0.06 0.01 0.01 0.35 0.33
-4.2: 0.71 0.43 0.06 0.01 0.01 0.35 0.36
-4.0: 0.66 0.40 0.06 0.01 0.01 0.36 0.30
-3.8: 0.77 0.48 0.06 0.02 0.01 0.42 0.35
-3.6: 0.87 0.54 0.06 0.02 0.01 0.44 0.42
-3.4: 0.86 0.55 0.06 0.02 0.01 0.43 0.43
-3.2: 0.88 0.58 0.05 0.02 0.01 0.39 0.49
-3.0: 0.83 0.56 0.05 0.02 0.01 0.37 0.46
-2.8: 0.77 0.52 0.05 0.02 0.01 0.40 0.37
-2.6: 0.63 0.42 0.04 0.02 0.01 0.27 0.36
-2.4: 0.45 0.28 0.04 0.02 0.01 0.22 0.22
-2.2: 0.36 0.23 0.02 0.02 0.01 0.16 0.20
-2.0: 0.30 0.20 0.01 0.02 0.00 0.08 0.22
-1.8: 0.17 0.12 0.01 0.01 0.00 0.01 0.16
-1.6: 0.21 0.06 0.10 0.01 0.00 0.14 0.07
-1.4: 0.36 0.05 0.25 0.01 0.00 0.35 0.00
-1.2: 0.49 0.08 0.34 0.01 0.00 0.49 0.00
-1.0: 0.55 0.10 0.39 0.01 0.00 0.55 0.00
-0.8: 0.43 0.08 0.30 0.00 0.00 0.43 0.00
-0.6: 0.12 0.03 0.08 0.00 0.00 0.12 0.00
-0.4: 0.19 0.04 0.13 0.00 0.00 0.19 0.00
-0.2: 0.27 0.07 0.16 0.00 0.00 0.27 0.00
0.0: 0.15 0.04 0.09 0.00 0.00 0.15 0.00
0.2: 0.01 0.00 0.00 0.00 0.00 0.01 0.00
1.6: 0.04 0.00 0.02 0.00 0.00 0.04 0.00
1.8: 0.13 0.01 0.08 0.01 0.00 0.13 0.00
2.0: 0.26 0.02 0.15 0.02 0.00 0.17 0.09
2.2: 0.46 0.04 0.26 0.04 0.01 0.27 0.19
2.4: 0.60 0.06 0.33 0.06 0.01 0.32 0.28
2.6: 0.52 0.06 0.29 0.05 0.01 0.20 0.32
2.8: 0.58 0.06 0.32 0.05 0.01 0.19 0.39
3.0: 0.69 0.08 0.39 0.06 0.01 0.23 0.45
3.2: 0.65 0.08 0.38 0.05 0.01 0.18 0.47
3.4: 0.71 0.08 0.42 0.05 0.01 0.15 0.56
3.6: 0.69 0.10 0.38 0.06 0.02 0.18 0.51
3.8: 0.72 0.11 0.37 0.07 0.02 0.20 0.52
4.0: 0.66 0.12 0.28 0.08 0.02 0.24 0.42
4.2: 0.60 0.13 0.20 0.09 0.03 0.25 0.34
4.4: 0.51 0.11 0.15 0.08 0.03 0.21 0.30
4.6: 0.53 0.12 0.14 0.09 0.03 0.21 0.31
4.8: 0.51 0.12 0.14 0.08 0.03 0.21 0.30
5.0: 0.52 0.13 0.15 0.08 0.03 0.21 0.31
5.2: 0.37 0.10 0.09 0.06 0.02 0.18 0.19
5.4: 0.42 0.12 0.09 0.07 0.02 0.23 0.19
5.6: 0.37 0.11 0.10 0.05 0.01 0.08 0.29
5.8: 0.34 0.10 0.08 0.05 0.01 0.08 0.26
6.0: 0.34 0.11 0.05 0.06 0.01 0.21 0.13
6.2: 0.26 0.08 0.03 0.04 0.01 0.15 0.11
6.4: 0.21 0.07 0.04 0.03 0.00 0.01 0.20
6.6: 0.13 0.04 0.03 0.02 0.00 0.00 0.13
6.8: 0.01 0.00 0.00 0.00 0.00 0.00 0.01
7.4: 0.01 0.00 0.00 0.00 0.00 0.00 0.00
7.6: 0.02 0.00 0.00 0.00 0.00 0.02 0.00
7.8: 0.04 0.01 0.00 0.00 0.00 0.03 0.02
8.0: 0.07 0.01 0.00 0.01 0.00 0.04 0.03
8.2: 0.07 0.01 0.00 0.01 0.00 0.03 0.05
8.4: 0.06 0.01 0.00 0.01 0.00 0.03 0.03
8.6: 0.10 0.01 0.00 0.01 0.00 0.07 0.03
8.8: 0.15 0.02 0.00 0.01 0.01 0.09 0.06
9.0: 0.21 0.02 0.00 0.02 0.01 0.13 0.08
9.2: 0.31 0.03 0.00 0.03 0.01 0.15 0.15
9.4: 0.26 0.03 0.00 0.03 0.01 0.13 0.13
9.6: 0.22 0.02 0.00 0.02 0.01 0.11 0.10
9.8: 0.20 0.02 0.00 0.01 0.01 0.12 0.09
10.0: 0.19 0.02 0.00 0.01 0.01 0.09 0.10
10.2: 0.21 0.02 0.00 0.01 0.01 0.11 0.10
10.4: 0.23 0.03 0.00 0.01 0.01 0.13 0.11
10.6: 0.31 0.04 0.00 0.02 0.02 0.18 0.13
10.8: 0.33 0.04 0.00 0.02 0.02 0.20 0.13
11.0: 0.37 0.04 0.00 0.02 0.02 0.17 0.19
11.2: 0.37 0.04 0.00 0.02 0.03 0.18 0.19
11.4: 0.35 0.04 0.00 0.02 0.02 0.19 0.16
11.6: 0.40 0.05 0.01 0.02 0.03 0.22 0.18
11.8: 0.47 0.06 0.01 0.02 0.04 0.24 0.22
12.0: 0.45 0.06 0.01 0.02 0.04 0.22 0.24
12.2: 0.47 0.06 0.01 0.02 0.05 0.25 0.22
12.4: 0.48 0.06 0.01 0.02 0.05 0.25 0.23
12.6: 0.40 0.05 0.01 0.02 0.04 0.17 0.23
12.8: 0.40 0.05 0.01 0.02 0.04 0.22 0.18
13.0: 0.42 0.05 0.01 0.02 0.04 0.24 0.18
13.2: 0.39 0.05 0.01 0.02 0.04 0.18 0.21
13.4: 0.41 0.05 0.01 0.02 0.04 0.20 0.21
13.6: 0.38 0.05 0.01 0.02 0.03 0.20 0.18

S12, an ordered state, has 22 atoms in the cell that was calculated.
Its relaxation, from the learned potential's structure, with the volume in Å³/atom, the pressure in GPa, the largest force in eV/Å and the energy in meV/atom above the last step's:
12.706 +2.34 0.756 +2.41
12.804 +0.10 0.056 +0.05
12.798 -0.11 0.091 +0.27
12.804 -0.02 0.025 0.00
Relaxed:
P1; a 3.931, b 8.632, c 8.769, α 97.8, β 102.7, γ 99.6
Cr 0.933 0.610 0.883
Cr 0.328 0.347 0.858
Cr 0.577 0.631 0.144
Cr 0.965 0.368 0.118
Se 0.010 0.657 0.527
Se 0.035 0.001 0.187
Se 0.311 0.289 0.469
Se 0.939 0.961 0.767
O 0.849 0.373 0.883
O 0.147 0.324 0.628
O 0.283 0.115 0.837
O 0.666 0.660 0.377
O 0.435 0.587 0.904
O 0.461 0.390 0.098
O 0.668 0.863 0.167
O 0.051 0.607 0.119
O 0.031 0.845 0.906
O 0.138 0.867 0.619
O 0.037 0.093 0.393
O 0.767 0.590 0.652
O 0.061 0.390 0.350
O 0.855 0.135 0.090
Cr has 6 O at 1.95–2.03 Å; Se has 3 O at 1.67–1.87 Å.
By those neighbours, the Cr polyhedra share corners and edges with one another and form chains; the Se polyhedra share corners with one another and form isolated groups. All the bonds between cations and anions together form a three-dimensional network.

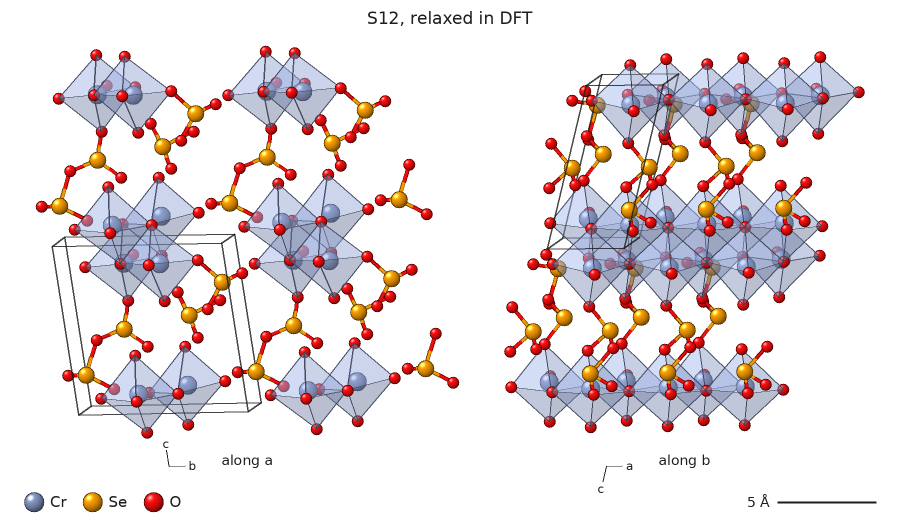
S12, relaxed in DFT, seen along a (left) and along b (right), with its conventional cell outlined. Polyhedra are drawn round Cr.

Volume 12.80 Å³/atom. Energy +14.2 meV/atom above DFT's lowest, where the learned potential had +19.7 above its own lowest of these.
On the final k-mesh, 6×3×3, the largest force is 0.025 eV/Å.
The gap is 1.92 eV, and the smallest direct one 2.35 eV.
The valence top lies at R in the up spin, and is, by the weights at the k-mesh's own edge, 72% Cr d and 25% O p. Its inverse masses along x, y and z are 0.54, 0.25 and 0.36 per electron mass.
The conduction bottom lies at X in the down spin, and is, by the weights at the k-mesh's own edge, 88% Cr d, 5% Se p and 3% O p. Its inverse masses along x, y and z are 1.46, 0.05 and 0.25 per electron mass.
The net moment's size is 12.00 μB for the 22 atoms, with Cr 2.68 in the atoms' spheres.
The relaxation and the bands in r²SCAN+rVV10 took 1143 s on 16 CPU cores (AMD EPYC).
The bands nearest the valence top, in eV from it, for the up spin:
Γ: -0.82 -0.77 -0.70 -0.66 -0.63 -0.59 -0.48 -0.34 2.01 2.23 2.28 2.30 2.59 2.72 2.83 3.01
X: -0.84 -0.80 -0.74 -0.70 -0.66 -0.56 -0.48 -0.34 2.09 2.17 2.20 2.26 2.59 2.80 2.87 2.92
Y: -0.84 -0.80 -0.79 -0.69 -0.64 -0.55 -0.46 -0.29 2.09 2.15 2.23 2.31 2.65 2.72 2.90 3.03
Z: -0.48 -0.46 -0.35 -0.28 -0.20 -0.14 -0.12 -0.03 2.71 2.79 2.99 3.10 3.28 3.46 3.70 3.96
R: -0.51 -0.50 -0.40 -0.34 -0.23 -0.16 -0.07 0.01 2.62 2.75 2.87 3.22 3.39 3.48 3.67 3.91
T: -0.52 -0.46 -0.32 -0.30 -0.22 -0.18 -0.06 0.01 2.62 2.67 2.96 3.16 3.41 3.51 3.67 3.87
U: -0.49 -0.43 -0.33 -0.28 -0.23 -0.17 -0.06 -0.01 2.59 2.81 2.94 3.16 3.38 3.51 3.75 3.88
V: -0.85 -0.83 -0.74 -0.68 -0.64 -0.52 -0.48 -0.35 2.13 2.16 2.17 2.23 2.58 2.79 2.85 3.02
0.5 of the way from Γ to X: -0.82 -0.78 -0.71 -0.67 -0.64 -0.59 -0.47 -0.34 2.04 2.21 2.23 2.27 2.57 2.75 2.89 2.98
0.5 of the way from Y to Γ: -0.82 -0.79 -0.73 -0.69 -0.63 -0.57 -0.47 -0.32 2.05 2.19 2.25 2.30 2.61 2.73 2.87 3.01
0.5 of the way from Γ to Z: -0.80 -0.65 -0.60 -0.55 -0.52 -0.46 -0.41 -0.25 2.69 2.78 2.85 2.92 3.12 3.16 3.33 3.47
0.5 of the way from R to Γ: -0.81 -0.66 -0.59 -0.57 -0.56 -0.46 -0.42 -0.24 2.59 2.73 2.88 2.96 3.08 3.23 3.35 3.44
0.5 of the way from Γ to T: -0.81 -0.68 -0.63 -0.57 -0.54 -0.47 -0.38 -0.23 2.64 2.72 2.85 2.95 3.08 3.26 3.31 3.37
0.5 of the way from U to Γ: -0.77 -0.64 -0.60 -0.56 -0.54 -0.46 -0.41 -0.24 2.62 2.75 2.86 2.97 3.06 3.27 3.32 3.38
0.5 of the way from Γ to V: -0.82 -0.80 -0.72 -0.67 -0.62 -0.57 -0.48 -0.34 2.06 2.17 2.21 2.27 2.59 2.73 2.86 3.11
The bands nearest the valence top, in eV from it, for the down spin:
Γ: -2.60 -2.53 -2.43 -2.33 -2.21 -2.12 -2.10 -2.06 1.98 2.35 2.68 2.99 3.03 3.11 3.21 3.31
X: -2.65 -2.52 -2.41 -2.33 -2.25 -2.21 -2.19 -2.04 1.93 2.46 2.76 2.98 3.01 3.13 3.15 3.26
Y: -2.63 -2.50 -2.37 -2.33 -2.26 -2.17 -2.14 -2.06 1.97 2.68 2.73 2.85 3.01 3.13 3.25 3.25
Z: -2.76 -2.61 -2.48 -2.17 -1.80 -1.56 -1.33 -1.29 2.71 3.08 3.13 3.29 3.48 3.56 3.62 3.75
R: -2.59 -2.49 -2.26 -2.17 -1.74 -1.65 -1.41 -1.32 2.66 3.05 3.20 3.30 3.40 3.43 3.56 3.65
T: -2.58 -2.53 -2.43 -2.15 -1.83 -1.63 -1.38 -1.31 2.68 3.06 3.21 3.27 3.40 3.51 3.59 3.63
U: -2.54 -2.45 -2.44 -2.38 -1.79 -1.64 -1.39 -1.24 2.81 3.08 3.14 3.30 3.34 3.48 3.62 3.74
V: -2.63 -2.55 -2.50 -2.43 -2.25 -2.25 -2.16 -2.09 1.95 2.40 2.79 2.86 3.04 3.13 3.18 3.25
0.5 of the way from Γ to X: -2.62 -2.52 -2.42 -2.37 -2.24 -2.18 -2.14 -2.03 1.96 2.40 2.71 2.98 3.07 3.09 3.18 3.23
0.5 of the way from Y to Γ: -2.61 -2.55 -2.39 -2.30 -2.25 -2.18 -2.10 -2.06 1.98 2.47 2.72 2.94 3.00 3.13 3.20 3.33
0.5 of the way from Γ to Z: -2.56 -2.47 -2.32 -2.28 -2.14 -2.03 -1.82 -1.73 2.49 2.71 2.90 3.04 3.15 3.26 3.33 3.44
0.5 of the way from R to Γ: -2.51 -2.41 -2.24 -2.21 -2.08 -2.02 -1.83 -1.78 2.51 2.69 2.90 3.05 3.14 3.23 3.31 3.39
0.5 of the way from Γ to T: -2.47 -2.38 -2.29 -2.24 -2.16 -2.02 -1.81 -1.75 2.53 2.73 2.96 3.06 3.11 3.22 3.27 3.44
0.5 of the way from U to Γ: -2.52 -2.43 -2.32 -2.24 -2.13 -2.02 -1.90 -1.70 2.54 2.75 2.93 2.98 3.15 3.21 3.31 3.40
0.5 of the way from Γ to V: -2.59 -2.54 -2.44 -2.35 -2.27 -2.22 -2.15 -2.04 1.97 2.35 2.72 2.91 3.06 3.14 3.19 3.28
The density of states per eV and atom, smeared by 0.1 eV, against the energy in eV from the valence top. An orbital's share counts only what lies in the atoms' spheres. Energies with no states are left out. Columns: total, O p, Cr d, Se p, up, down.
-8.0: 0.35 0.16 0.01 0.09 0.17 0.18
-7.8: 0.31 0.14 0.00 0.08 0.14 0.17
-7.6: 0.22 0.10 0.01 0.04 0.15 0.07
-7.4: 0.46 0.21 0.01 0.09 0.25 0.20
-7.2: 0.52 0.24 0.01 0.10 0.26 0.26
-7.0: 0.53 0.25 0.02 0.10 0.30 0.24
-6.8: 0.57 0.27 0.02 0.10 0.31 0.26
-6.6: 0.64 0.30 0.03 0.11 0.35 0.29
-6.4: 0.66 0.31 0.03 0.11 0.32 0.34
-6.2: 0.50 0.23 0.03 0.07 0.23 0.27
-6.0: 0.48 0.23 0.04 0.05 0.25 0.23
-5.8: 0.39 0.19 0.03 0.04 0.23 0.16
-5.6: 0.44 0.22 0.03 0.04 0.22 0.22
-5.4: 0.56 0.29 0.05 0.04 0.26 0.30
-5.2: 0.40 0.21 0.04 0.02 0.20 0.20
-5.0: 0.33 0.17 0.05 0.01 0.21 0.12
-4.8: 0.43 0.23 0.06 0.01 0.27 0.15
-4.6: 0.62 0.34 0.09 0.01 0.39 0.23
-4.4: 0.57 0.33 0.06 0.01 0.24 0.33
-4.2: 0.72 0.43 0.07 0.01 0.31 0.41
-4.0: 0.77 0.47 0.06 0.01 0.39 0.38
-3.8: 0.75 0.46 0.05 0.01 0.35 0.40
-3.6: 0.77 0.49 0.05 0.01 0.38 0.40
-3.4: 0.86 0.55 0.05 0.01 0.43 0.43
-3.2: 0.85 0.56 0.05 0.02 0.45 0.40
-3.0: 0.91 0.60 0.05 0.02 0.45 0.45
-2.8: 0.87 0.59 0.04 0.02 0.40 0.47
-2.6: 0.80 0.55 0.03 0.02 0.38 0.42
-2.4: 0.78 0.54 0.03 0.02 0.36 0.42
-2.2: 0.70 0.48 0.02 0.03 0.31 0.39
-2.0: 0.48 0.31 0.02 0.03 0.19 0.28
-1.8: 0.32 0.18 0.03 0.02 0.17 0.15
-1.6: 0.23 0.13 0.02 0.02 0.10 0.13
-1.4: 0.17 0.08 0.04 0.01 0.08 0.09
-1.2: 0.06 0.02 0.03 0.00 0.04 0.03
-1.0: 0.39 0.05 0.29 0.01 0.39 0.00
-0.8: 0.70 0.10 0.50 0.01 0.70 0.00
-0.6: 0.61 0.10 0.44 0.01 0.61 0.00
-0.4: 0.47 0.09 0.33 0.01 0.47 0.00
-0.2: 0.30 0.06 0.21 0.00 0.30 0.00
0.0: 0.10 0.02 0.06 0.00 0.10 0.00
1.8: 0.01 0.00 0.01 0.00 0.00 0.01
2.0: 0.06 0.00 0.04 0.00 0.03 0.03
2.2: 0.14 0.01 0.10 0.01 0.09 0.05
2.4: 0.16 0.01 0.09 0.02 0.08 0.07
2.6: 0.46 0.06 0.23 0.06 0.31 0.14
2.8: 0.56 0.08 0.28 0.07 0.35 0.21
3.0: 0.74 0.10 0.39 0.08 0.36 0.38
3.2: 0.71 0.09 0.36 0.08 0.28 0.43
3.4: 0.74 0.11 0.37 0.08 0.30 0.45
3.6: 0.78 0.10 0.42 0.07 0.24 0.53
3.8: 0.91 0.12 0.52 0.07 0.25 0.66
4.0: 0.85 0.13 0.45 0.08 0.26 0.59
4.2: 0.74 0.13 0.35 0.08 0.23 0.51
4.4: 0.57 0.10 0.27 0.06 0.13 0.44
4.6: 0.57 0.12 0.23 0.08 0.16 0.42
4.8: 0.60 0.14 0.20 0.09 0.23 0.37
5.0: 0.38 0.09 0.12 0.06 0.13 0.25
5.2: 0.44 0.11 0.14 0.07 0.13 0.31
5.4: 0.39 0.10 0.16 0.05 0.05 0.34
5.6: 0.17 0.04 0.06 0.02 0.01 0.16
5.8: 0.05 0.01 0.01 0.01 0.04 0.01
6.0: 0.16 0.04 0.01 0.03 0.16 0.01
6.2: 0.18 0.05 0.02 0.03 0.08 0.11
6.4: 0.31 0.09 0.03 0.05 0.19 0.12
6.6: 0.31 0.09 0.03 0.05 0.15 0.17
6.8: 0.27 0.08 0.02 0.05 0.07 0.21
7.0: 0.17 0.05 0.01 0.03 0.09 0.08

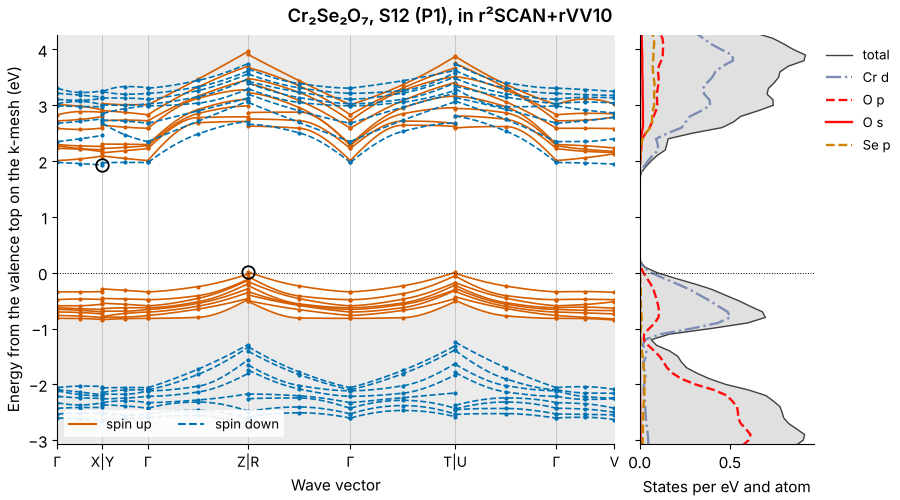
Bands and density of states of S12, in its cell of 22 atoms. The gap is 1.92 eV and indirect. The valence top lies at R with most weight on Cr d, and the conduction bottom at X with most on Cr d. Dots are calculated levels and lines join them in order of energy; only 16 bands round the valence top were kept for each spin, and any others lie in the grey areas. Rings mark the band edges.

S2, an ordered state, has 22 atoms in the cell that was calculated.
Its relaxation, from the learned potential's structure, with the volume in Å³/atom, the pressure in GPa, the largest force in eV/Å and the energy in meV/atom above the last step's:
12.453 +2.23 0.756 +2.10
12.704 +0.77 0.761 +2.67
12.531 0.00 0.053 +0.05
12.525 -0.02 0.089 +0.22
12.525 +0.07 0.019 0.00
Relaxed:
P1; a 5.031, b 7.176, c 7.899, α 76.3, β 84.2, γ 89.8
Cr 0.692 0.680 0.708
Cr 0.272 0.316 0.282
Cr 0.213 0.470 0.658
Cr 0.768 0.520 0.342
Se 0.168 0.850 0.373
Se 0.617 0.137 0.627
Se 0.392 0.735 0.998
Se 0.841 0.260 0.024
O 0.453 0.573 0.192
O 0.556 0.569 0.540
O 0.333 0.204 0.732
O 0.055 0.734 0.592
O 0.362 0.583 0.860
O 0.513 0.231 0.089
O 0.068 0.415 0.459
O 0.069 0.076 0.368
O 0.525 0.920 0.599
O 0.859 0.423 0.817
O 0.710 0.803 0.916
O 0.967 0.416 0.141
O 0.584 0.264 0.411
O 0.921 0.780 0.267
Cr has 6 O at 1.89–2.15 Å; Se has 3 O at 1.67–1.77 Å.
By those neighbours, the Cr polyhedra share corners and edges with one another and form chains; no two Se share an anion. All the bonds between cations and anions together form a three-dimensional network.

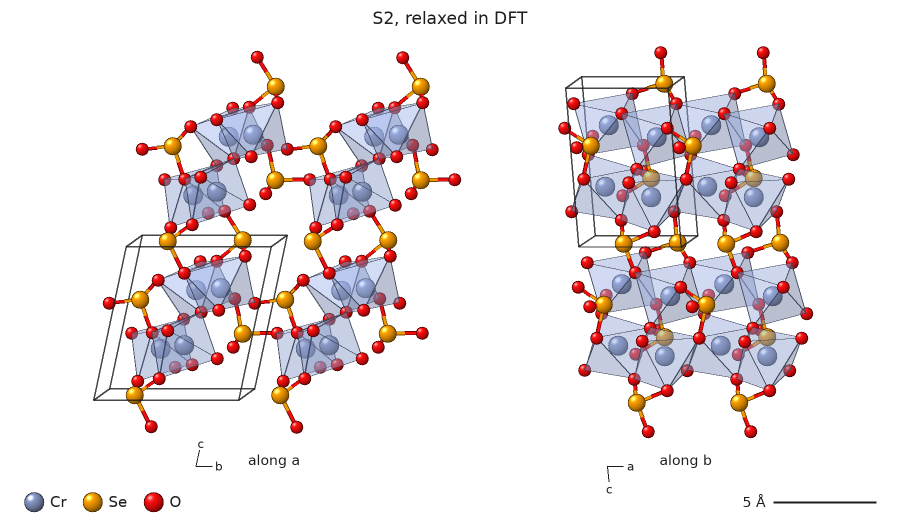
S2, relaxed in DFT, seen along a (left) and along b (right), with its conventional cell outlined. Polyhedra are drawn round Cr.

Volume 12.52 Å³/atom. Energy +3.9 meV/atom above DFT's lowest, where the learned potential had +6.6 above its own lowest of these.
On the final k-mesh, 5×4×3, the largest force is 0.020 eV/Å.
The gap is 1.67 eV, and the smallest direct one 1.70 eV.
The valence top lies at Γ in the up spin, and is, by the weights at the k-mesh's own edge, 66% Cr d and 31% O p. Its inverse masses along x, y and z are 0.09, 0.33 and 0.16 per electron mass.
The conduction bottom lies at 0.5 of the way from Γ to V_2 in the up spin, and is, by the weights at the k-mesh's own edge, 70% Cr d, 12% Se p, 8% O p and 6% O s. Its inverse masses along x, y and z are 0.24, 0.17 and 0.65 per electron mass.
The net moment's size is 12.00 μB for the 22 atoms, with Cr 2.65 to 2.67 in the atoms' spheres.
The relaxation and the bands in r²SCAN+rVV10 took 2209 s on 16 CPU cores (AMD EPYC).
The bands nearest the valence top, in eV from it, for the up spin:
Γ: -1.16 -1.08 -0.98 -0.88 -0.80 -0.67 -0.24 0.00 1.70 2.14 2.33 2.40 2.65 2.84 3.24 3.28
X: -1.13 -1.03 -0.96 -0.83 -0.73 -0.59 -0.23 -0.10 1.70 2.09 2.29 2.37 2.72 2.83 3.19 3.31
Y: -1.07 -1.02 -0.93 -0.89 -0.77 -0.64 -0.15 -0.04 1.76 2.09 2.25 2.38 2.70 2.91 3.06 3.17
Z: -1.09 -1.07 -0.88 -0.86 -0.79 -0.70 -0.24 -0.05 1.93 2.18 2.31 2.42 2.58 2.79 2.91 3.19
R_2: -1.10 -1.00 -0.93 -0.84 -0.80 -0.73 -0.15 -0.04 1.84 2.16 2.24 2.33 2.52 2.75 2.85 3.11
T_2: -1.11 -1.01 -0.93 -0.84 -0.79 -0.73 -0.17 -0.04 1.81 2.03 2.18 2.44 2.63 2.90 3.05 3.18
U_2: -1.12 -1.05 -0.93 -0.79 -0.75 -0.56 -0.22 -0.14 1.97 2.10 2.31 2.47 2.67 2.83 2.85 3.21
V_2: -1.04 -1.02 -0.96 -0.88 -0.73 -0.63 -0.15 -0.07 1.70 2.24 2.29 2.42 2.68 2.76 3.09 3.18
0.5 of the way from Γ to X: -1.15 -1.09 -0.94 -0.85 -0.77 -0.64 -0.23 -0.05 1.70 2.11 2.20 2.54 2.67 2.83 3.21 3.30
0.5 of the way from Y to Γ: -1.19 -1.06 -0.95 -0.84 -0.78 -0.64 -0.20 -0.03 1.70 2.10 2.30 2.48 2.76 2.88 2.97 3.31
0.5 of the way from Γ to Z: -1.10 -1.07 -0.94 -0.86 -0.80 -0.69 -0.24 -0.02 1.81 2.16 2.29 2.42 2.60 2.85 3.05 3.28
0.5 of the way from R_2 to Γ: -1.13 -1.08 -0.93 -0.81 -0.75 -0.67 -0.22 -0.04 1.85 2.09 2.31 2.44 2.61 2.73 2.96 3.29
0.5 of the way from Γ to T_2: -1.13 -1.08 -0.95 -0.82 -0.77 -0.69 -0.22 -0.02 1.91 2.06 2.27 2.37 2.65 2.79 3.00 3.24
0.5 of the way from U_2 to Γ: -1.13 -1.08 -0.91 -0.84 -0.76 -0.64 -0.23 -0.07 1.78 2.17 2.20 2.54 2.65 2.86 3.08 3.25
0.5 of the way from Γ to V_2: -1.15 -1.06 -0.94 -0.80 -0.77 -0.63 -0.18 -0.07 1.67 2.13 2.30 2.56 2.69 2.83 3.00 3.27
The bands nearest the valence top, in eV from it, for the down spin:
Γ: -2.77 -2.75 -2.55 -2.38 -2.35 -2.23 -2.02 -1.84 2.23 2.53 2.61 2.74 2.78 2.91 2.97 3.10
X: -2.88 -2.71 -2.64 -2.45 -2.43 -2.35 -1.97 -1.86 2.24 2.49 2.63 2.67 2.74 2.92 2.94 3.07
Y: -2.77 -2.73 -2.61 -2.58 -2.47 -2.31 -1.86 -1.83 2.19 2.38 2.48 2.55 2.80 2.93 2.95 3.19
Z: -2.81 -2.74 -2.67 -2.41 -2.35 -2.20 -2.06 -1.80 2.20 2.44 2.67 2.79 2.85 3.01 3.10 3.21
R_2: -2.79 -2.73 -2.55 -2.45 -2.41 -2.29 -2.11 -2.08 2.08 2.27 2.34 2.49 2.79 2.90 3.06 3.11
T_2: -2.85 -2.79 -2.65 -2.57 -2.53 -2.28 -1.94 -1.88 2.15 2.25 2.40 2.56 2.90 2.99 3.06 3.10
U_2: -2.90 -2.73 -2.65 -2.54 -2.35 -2.20 -2.12 -1.85 2.14 2.47 2.68 2.80 2.89 2.94 3.05 3.13
V_2: -2.72 -2.61 -2.57 -2.49 -2.39 -2.28 -2.13 -2.02 2.16 2.35 2.35 2.54 2.66 2.94 3.02 3.11
0.5 of the way from Γ to X: -2.80 -2.71 -2.57 -2.46 -2.38 -2.29 -2.01 -1.82 2.24 2.50 2.62 2.72 2.76 2.85 2.96 3.11
0.5 of the way from Y to Γ: -2.82 -2.73 -2.60 -2.52 -2.33 -2.25 -1.99 -1.80 2.24 2.44 2.54 2.68 2.81 2.93 3.01 3.06
0.5 of the way from Γ to Z: -2.85 -2.80 -2.59 -2.37 -2.34 -2.22 -2.04 -1.82 2.21 2.49 2.63 2.79 2.84 2.98 3.00 3.08
0.5 of the way from R_2 to Γ: -2.85 -2.72 -2.61 -2.48 -2.39 -2.25 -2.09 -1.83 2.19 2.35 2.50 2.71 2.77 2.92 3.09 3.13
0.5 of the way from Γ to T_2: -2.81 -2.79 -2.62 -2.48 -2.42 -2.22 -2.00 -1.81 2.21 2.36 2.50 2.74 2.80 2.96 3.09 3.12
0.5 of the way from U_2 to Γ: -2.81 -2.77 -2.62 -2.42 -2.31 -2.24 -2.10 -1.83 2.19 2.45 2.62 2.79 2.87 2.91 3.02 3.12
0.5 of the way from Γ to V_2: -2.79 -2.71 -2.59 -2.55 -2.34 -2.27 -2.04 -1.85 2.23 2.40 2.53 2.69 2.75 2.89 2.98 3.14
The density of states per eV and atom, smeared by 0.1 eV, against the energy in eV from the valence top. An orbital's share counts only what lies in the atoms' spheres. Energies with no states are left out. Columns: total, O p, Cr d, Se p, up, down.
-8.0: 0.47 0.22 0.02 0.09 0.26 0.21
-7.8: 0.60 0.28 0.02 0.12 0.30 0.30
-7.6: 0.64 0.30 0.02 0.13 0.33 0.31
-7.4: 0.60 0.28 0.02 0.12 0.28 0.31
-7.2: 0.60 0.28 0.02 0.12 0.29 0.31
-7.0: 0.51 0.23 0.02 0.10 0.24 0.27
-6.8: 0.41 0.18 0.01 0.08 0.20 0.21
-6.6: 0.35 0.15 0.01 0.07 0.17 0.18
-6.4: 0.31 0.13 0.01 0.06 0.16 0.15
-6.2: 0.20 0.09 0.01 0.04 0.06 0.14
-6.0: 0.22 0.11 0.02 0.01 0.19 0.03
-5.8: 0.36 0.19 0.04 0.01 0.30 0.06
-5.6: 0.55 0.30 0.05 0.02 0.28 0.26
-5.4: 0.59 0.33 0.06 0.02 0.30 0.29
-5.2: 0.67 0.38 0.07 0.02 0.31 0.36
-5.0: 0.65 0.37 0.07 0.02 0.34 0.31
-4.8: 0.65 0.38 0.07 0.02 0.35 0.30
-4.6: 0.71 0.42 0.07 0.02 0.35 0.36
-4.4: 0.72 0.43 0.07 0.01 0.35 0.36
-4.2: 0.69 0.42 0.06 0.01 0.35 0.34
-4.0: 0.70 0.43 0.06 0.02 0.33 0.37
-3.8: 0.70 0.44 0.05 0.02 0.34 0.36
-3.6: 0.71 0.44 0.05 0.02 0.38 0.33
-3.4: 0.78 0.49 0.06 0.02 0.44 0.34
-3.2: 0.89 0.58 0.06 0.02 0.47 0.42
-3.0: 0.92 0.62 0.05 0.02 0.47 0.46
-2.8: 0.91 0.62 0.05 0.02 0.42 0.50
-2.6: 0.70 0.46 0.04 0.02 0.31 0.39
-2.4: 0.63 0.41 0.04 0.03 0.26 0.37
-2.2: 0.48 0.31 0.03 0.02 0.22 0.26
-2.0: 0.27 0.17 0.01 0.02 0.04 0.22
-1.8: 0.15 0.10 0.00 0.01 0.00 0.15
-1.6: 0.10 0.02 0.07 0.00 0.09 0.01
-1.4: 0.41 0.05 0.30 0.01 0.41 0.00
-1.2: 0.56 0.08 0.40 0.01 0.56 0.00
-1.0: 0.51 0.09 0.35 0.01 0.51 0.00
-0.8: 0.49 0.10 0.33 0.01 0.49 0.00
-0.6: 0.21 0.05 0.14 0.00 0.21 0.00
-0.4: 0.03 0.01 0.02 0.00 0.03 0.00
-0.2: 0.24 0.07 0.15 0.00 0.24 0.00
0.0: 0.18 0.05 0.11 0.00 0.18 0.00
0.2: 0.01 0.00 0.00 0.00 0.01 0.00
1.6: 0.05 0.00 0.03 0.01 0.05 0.00
1.8: 0.13 0.01 0.07 0.01 0.13 0.00
2.0: 0.18 0.02 0.10 0.02 0.13 0.05
2.2: 0.52 0.05 0.27 0.06 0.29 0.23
2.4: 0.52 0.05 0.28 0.05 0.27 0.25
2.6: 0.52 0.05 0.30 0.05 0.22 0.30
2.8: 0.60 0.07 0.35 0.05 0.23 0.37
3.0: 0.71 0.08 0.41 0.06 0.24 0.47
3.2: 0.75 0.08 0.46 0.05 0.22 0.53
3.4: 0.64 0.06 0.41 0.04 0.11 0.54
3.6: 0.63 0.08 0.37 0.05 0.12 0.52
3.8: 0.67 0.10 0.35 0.06 0.18 0.49
4.0: 0.60 0.11 0.27 0.07 0.21 0.40
4.2: 0.51 0.10 0.18 0.07 0.22 0.28
4.4: 0.43 0.10 0.13 0.07 0.21 0.21
4.6: 0.54 0.13 0.17 0.09 0.22 0.32
4.8: 0.55 0.13 0.16 0.09 0.21 0.33
5.0: 0.55 0.14 0.15 0.10 0.24 0.32
5.2: 0.52 0.14 0.12 0.10 0.24 0.28
5.4: 0.41 0.11 0.10 0.07 0.12 0.29
5.6: 0.31 0.09 0.08 0.05 0.04 0.27
5.8: 0.26 0.07 0.05 0.05 0.11 0.15
6.0: 0.18 0.05 0.02 0.03 0.11 0.07
6.2: 0.34 0.11 0.03 0.06 0.21 0.13
6.4: 0.32 0.11 0.03 0.06 0.17 0.15
6.6: 0.26 0.08 0.03 0.04 0.05 0.21
6.8: 0.11 0.04 0.01 0.02 0.00 0.11
7.0: 0.02 0.01 0.00 0.00 0.00 0.02

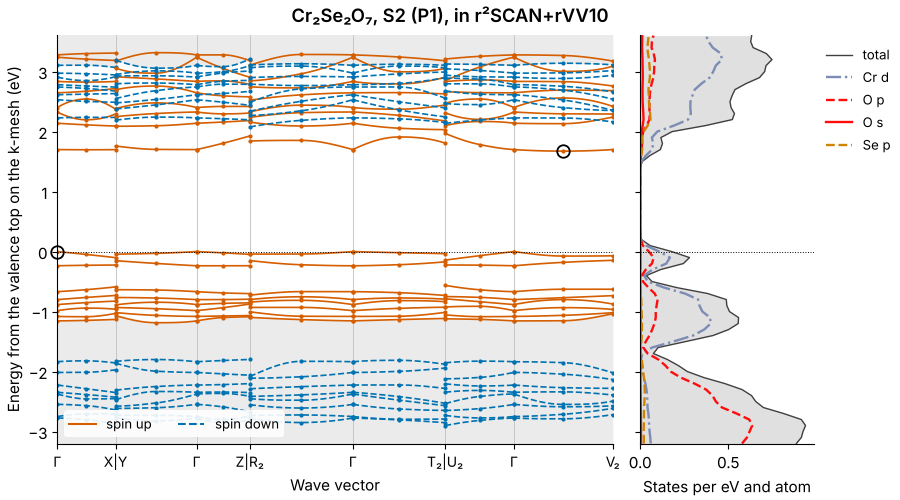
Bands and density of states of S2, in its cell of 22 atoms. The gap is 1.67 eV and indirect. The valence top lies at Γ with most weight on Cr d, and the conduction bottom between Γ and V₂ with most on Cr d. Dots are calculated levels and lines join them in order of energy; only 16 bands round the valence top were kept for each spin, and any others lie in the grey areas. Rings mark the band edges.

S3, an ordered state, has 22 atoms in the cell that was calculated.
Its relaxation, from the learned potential's structure, with the volume in Å³/atom, the pressure in GPa, the largest force in eV/Å and the energy in meV/atom above the last step's:
12.614 +2.19 0.786 +2.44
12.363 +3.17 0.798 +2.99
12.601 +0.03 0.065 +0.10
12.554 +0.04 0.059 +0.14
12.569 +0.06 0.013 0.00
Relaxed:
P-1; a 4.548, b 7.720, c 7.921, α 90.5, β 91.5, γ 95.9
Cr 2i 0.508 0.471 0.178
Cr 2i 0.015 0.799 0.054
Se 2i 0.036 0.701 0.395
Se 2i 0.471 0.111 0.241
O 2i 0.734 0.252 0.142
O 2i 0.225 0.469 0.622
O 2i 0.305 0.276 0.323
O 2i 0.261 0.668 0.218
O 2i 0.880 0.859 0.282
O 2i 0.241 0.044 0.068
O 2i 0.263 0.398 0.982
Cr has 6 O at 1.89–2.09 Å; Se has 3 O at 1.68–1.79 Å.
By those neighbours, the Cr polyhedra share corners and edges with one another and form sheets; no two Se share an anion. All the bonds between cations and anions together form sheets.

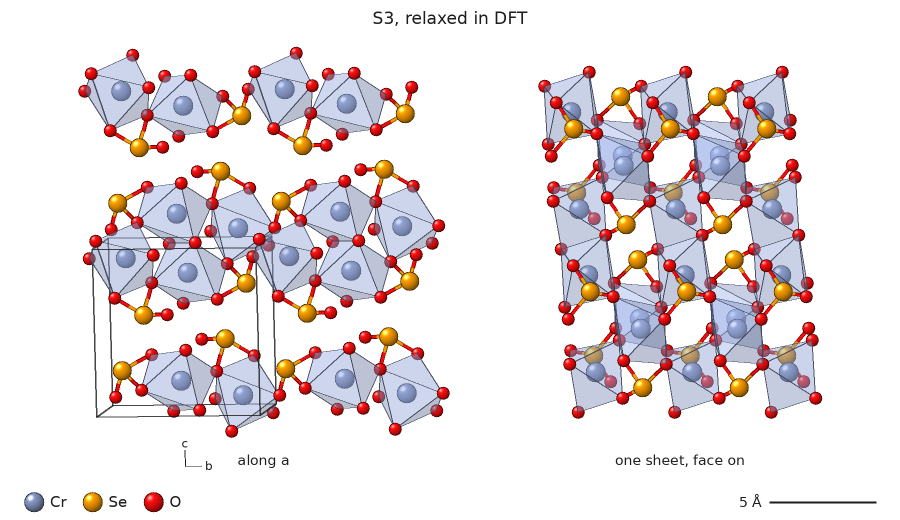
S3, relaxed in DFT, seen along a (left) and as one sheet, face on (right), with its conventional cell outlined. Polyhedra are drawn round Cr.

Volume 12.57 Å³/atom. Energy +13.6 meV/atom above DFT's lowest, where the learned potential had +9.3 above its own lowest of these.
On the final k-mesh, 5×3×3, the largest force is 0.016 eV/Å.
The gap is 1.43 eV, and the smallest direct one 1.47 eV.
The valence top lies at Γ in the up spin, and is, by the weights at the k-mesh's own edge, 63% Cr d and 35% O p. Its inverse masses along x, y and z are 0.14, 0.07 and 0.03 per electron mass.
The conduction bottom lies at 0.5 of the way from U_2 to Γ in the up spin, and is, by the weights at the k-mesh's own edge, 70% Cr d, 12% Se p, 8% O p and 6% O s. Its inverse masses along x, y and z are 0.34, 0.39 and 0.54 per electron mass.
The net moment's size is 12.00 μB for the 22 atoms, with O 0.00 to 0.06 and Cr 2.67 in the atoms' spheres.
The relaxation and the bands in r²SCAN+rVV10 took 2117 s on 16 CPU cores (AMD EPYC).
The bands nearest the valence top, in eV from it, for the up spin:
Γ: -1.17 -1.17 -1.05 -0.88 -0.86 -0.68 -0.21 0.00 1.56 1.62 1.92 2.09 2.12 2.70 2.85 3.08
X: -1.14 -1.12 -1.03 -1.00 -0.82 -0.67 -0.22 -0.01 1.64 1.87 1.98 2.00 2.35 2.55 2.94 3.03
Y: -1.33 -1.13 -0.95 -0.85 -0.74 -0.73 -0.18 -0.03 1.45 1.64 1.85 2.13 2.43 2.50 2.94 3.20
Z: -1.36 -1.22 -1.07 -1.03 -0.89 -0.72 -0.33 -0.14 1.49 1.85 2.25 2.34 2.40 2.81 3.03 3.24
R_2: -1.25 -1.23 -1.13 -1.12 -0.74 -0.68 -0.34 -0.14 1.66 1.75 1.90 2.03 2.47 2.60 2.84 3.26
T_2: -1.26 -1.22 -1.12 -1.09 -0.78 -0.68 -0.33 -0.15 1.61 1.66 2.01 2.17 2.49 2.77 2.91 3.25
U_2: -1.34 -1.22 -1.10 -1.00 -0.91 -0.72 -0.32 -0.13 1.54 1.88 2.06 2.26 2.42 2.63 3.01 3.15
V_2: -1.27 -1.15 -0.93 -0.88 -0.83 -0.72 -0.18 -0.03 1.56 1.59 1.94 2.31 2.51 2.65 2.95 2.97
0.5 of the way from Γ to X: -1.16 -1.14 -1.06 -0.93 -0.84 -0.67 -0.22 0.00 1.59 1.75 1.93 2.07 2.21 2.61 2.82 3.09
0.5 of the way from Y to Γ: -1.28 -1.11 -0.96 -0.93 -0.78 -0.70 -0.20 -0.01 1.49 1.66 1.82 2.14 2.24 2.74 2.85 3.03
0.5 of the way from Γ to Z: -1.36 -1.08 -1.02 -0.97 -0.90 -0.70 -0.25 -0.06 1.44 1.88 1.95 2.20 2.40 2.69 2.90 3.17
0.5 of the way from R_2 to Γ: -1.34 -1.07 -1.06 -0.95 -0.87 -0.67 -0.27 -0.05 1.51 1.86 1.95 2.25 2.49 2.54 2.94 3.19
0.5 of the way from Γ to T_2: -1.34 -1.11 -1.01 -0.96 -0.89 -0.68 -0.26 -0.06 1.50 1.82 2.03 2.15 2.44 2.59 2.98 3.18
0.5 of the way from U_2 to Γ: -1.38 -1.08 -1.04 -0.96 -0.89 -0.69 -0.26 -0.06 1.43 1.94 1.99 2.19 2.46 2.58 2.91 3.18
0.5 of the way from Γ to V_2: -1.25 -1.13 -0.96 -0.94 -0.78 -0.69 -0.20 -0.01 1.60 1.71 1.76 2.21 2.30 2.67 2.92 3.05
The bands nearest the valence top, in eV from it, for the down spin:
Γ: -3.00 -2.89 -2.89 -2.73 -2.57 -2.27 -2.26 -2.12 2.10 2.37 2.45 2.49 2.58 2.63 2.82 2.88
X: -3.04 -2.97 -2.92 -2.63 -2.45 -2.26 -2.18 -2.15 2.34 2.43 2.57 2.61 2.63 2.68 2.87 2.87
Y: -2.97 -2.89 -2.81 -2.78 -2.68 -2.29 -2.25 -2.10 1.97 2.31 2.39 2.44 2.68 2.71 2.84 2.89
Z: -2.98 -2.89 -2.77 -2.76 -2.42 -2.41 -2.25 -2.11 2.12 2.23 2.43 2.56 2.62 2.63 2.84 2.90
R_2: -3.05 -2.86 -2.77 -2.76 -2.58 -2.43 -2.32 -2.14 2.14 2.16 2.38 2.48 2.58 2.77 2.86 2.87
T_2: -3.06 -2.99 -2.75 -2.73 -2.46 -2.27 -2.23 -2.14 2.10 2.31 2.45 2.46 2.62 2.73 2.82 2.86
U_2: -3.02 -2.87 -2.81 -2.78 -2.58 -2.36 -2.35 -2.11 2.05 2.18 2.44 2.48 2.55 2.74 2.76 2.82
V_2: -2.96 -2.91 -2.91 -2.80 -2.53 -2.27 -2.19 -2.07 2.13 2.27 2.50 2.61 2.72 2.74 2.77 2.85
0.5 of the way from Γ to X: -3.03 -2.92 -2.84 -2.76 -2.46 -2.27 -2.20 -2.15 2.23 2.42 2.48 2.54 2.58 2.64 2.83 2.90
0.5 of the way from Y to Γ: -2.96 -2.92 -2.84 -2.79 -2.65 -2.28 -2.24 -2.10 2.04 2.32 2.39 2.47 2.66 2.76 2.78 2.84
0.5 of the way from Γ to Z: -3.04 -2.87 -2.82 -2.67 -2.51 -2.37 -2.27 -2.12 2.07 2.25 2.46 2.54 2.62 2.78 2.80 2.85
0.5 of the way from R_2 to Γ: -3.03 -2.97 -2.88 -2.64 -2.51 -2.31 -2.21 -2.16 2.05 2.35 2.45 2.60 2.64 2.77 2.81 2.88
0.5 of the way from Γ to T_2: -2.99 -2.89 -2.80 -2.70 -2.58 -2.27 -2.21 -2.15 2.14 2.30 2.46 2.53 2.66 2.72 2.78 2.91
0.5 of the way from U_2 to Γ: -3.03 -2.93 -2.88 -2.57 -2.50 -2.37 -2.29 -2.12 2.00 2.23 2.48 2.58 2.66 2.75 2.83 2.90
0.5 of the way from Γ to V_2: -2.97 -2.91 -2.83 -2.72 -2.51 -2.28 -2.22 -2.14 2.08 2.34 2.43 2.55 2.67 2.75 2.82 2.84
The density of states per eV and atom, smeared by 0.1 eV, against the energy in eV from the valence top. An orbital's share counts only what lies in the atoms' spheres. Energies with no states are left out. Columns: total, O p, Cr d, Se p, up, down.
-8.0: 0.57 0.26 0.02 0.11 0.30 0.27
-7.8: 0.75 0.34 0.02 0.15 0.39 0.36
-7.6: 0.67 0.31 0.02 0.14 0.32 0.36
-7.4: 0.65 0.31 0.02 0.13 0.33 0.33
-7.2: 0.59 0.28 0.02 0.12 0.28 0.31
-7.0: 0.54 0.25 0.02 0.10 0.27 0.26
-6.8: 0.39 0.18 0.01 0.07 0.16 0.22
-6.6: 0.26 0.12 0.01 0.04 0.14 0.11
-6.4: 0.16 0.08 0.01 0.02 0.03 0.13
-6.2: 0.18 0.09 0.02 0.01 0.15 0.03
-6.0: 0.38 0.21 0.04 0.01 0.29 0.10
-5.8: 0.56 0.31 0.05 0.02 0.32 0.24
-5.6: 0.52 0.30 0.05 0.01 0.26 0.26
-5.4: 0.56 0.32 0.05 0.01 0.22 0.34
-5.2: 0.54 0.31 0.05 0.01 0.32 0.22
-5.0: 0.58 0.33 0.05 0.02 0.33 0.26
-4.8: 0.67 0.38 0.07 0.02 0.35 0.31
-4.6: 0.69 0.40 0.07 0.02 0.36 0.33
-4.4: 0.69 0.41 0.06 0.02 0.32 0.36
-4.2: 0.75 0.46 0.06 0.02 0.37 0.38
-4.0: 0.84 0.53 0.07 0.02 0.44 0.40
-3.8: 0.88 0.56 0.06 0.02 0.46 0.42
-3.6: 0.95 0.61 0.06 0.02 0.45 0.50
-3.4: 0.87 0.55 0.06 0.03 0.45 0.41
-3.2: 0.85 0.54 0.07 0.03 0.49 0.36
-3.0: 0.85 0.55 0.05 0.03 0.38 0.47
-2.8: 0.76 0.51 0.04 0.02 0.32 0.44
-2.6: 0.53 0.36 0.03 0.02 0.29 0.24
-2.4: 0.49 0.33 0.02 0.02 0.19 0.30
-2.2: 0.41 0.28 0.01 0.01 0.04 0.37
-2.0: 0.10 0.06 0.01 0.00 0.01 0.09
-1.8: 0.21 0.02 0.17 0.00 0.21 0.00
-1.6: 0.40 0.04 0.30 0.01 0.40 0.00
-1.4: 0.37 0.05 0.27 0.01 0.37 0.00
-1.2: 0.37 0.06 0.25 0.01 0.37 0.00
-1.0: 0.46 0.09 0.32 0.00 0.46 0.00
-0.8: 0.32 0.06 0.22 0.00 0.32 0.00
-0.6: 0.13 0.02 0.09 0.00 0.13 0.00
-0.4: 0.07 0.02 0.05 0.00 0.07 0.00
-0.2: 0.23 0.07 0.14 0.00 0.23 0.00
0.0: 0.14 0.05 0.08 0.00 0.14 0.00
0.2: 0.01 0.00 0.00 0.00 0.01 0.00
1.4: 0.08 0.01 0.05 0.01 0.08 0.00
1.6: 0.21 0.02 0.12 0.02 0.21 0.00
1.8: 0.22 0.02 0.13 0.02 0.21 0.00
2.0: 0.32 0.03 0.16 0.03 0.21 0.11
2.2: 0.45 0.05 0.22 0.05 0.20 0.25
2.4: 0.58 0.06 0.29 0.07 0.21 0.37
2.6: 0.68 0.07 0.37 0.07 0.19 0.49
2.8: 0.75 0.07 0.45 0.06 0.16 0.59
3.0: 0.75 0.08 0.43 0.06 0.19 0.56
3.2: 0.70 0.09 0.37 0.06 0.24 0.46
3.4: 0.64 0.10 0.32 0.06 0.23 0.41
3.6: 0.61 0.10 0.30 0.06 0.22 0.39
3.8: 0.72 0.13 0.34 0.08 0.30 0.42
4.0: 0.63 0.13 0.26 0.08 0.28 0.35
4.2: 0.47 0.10 0.19 0.06 0.18 0.29
4.4: 0.41 0.09 0.17 0.05 0.09 0.32
4.6: 0.45 0.10 0.18 0.05 0.09 0.36
4.8: 0.43 0.10 0.16 0.06 0.11 0.32
5.0: 0.40 0.10 0.12 0.07 0.18 0.22
5.2: 0.24 0.06 0.06 0.04 0.09 0.15
5.4: 0.34 0.09 0.08 0.05 0.11 0.23
5.6: 0.27 0.08 0.04 0.05 0.12 0.15
5.8: 0.28 0.09 0.03 0.05 0.13 0.15
6.0: 0.30 0.10 0.02 0.06 0.17 0.13
6.2: 0.26 0.08 0.02 0.05 0.09 0.17
6.4: 0.17 0.06 0.01 0.04 0.06 0.11
6.6: 0.23 0.08 0.01 0.06 0.14 0.09
6.8: 0.20 0.07 0.01 0.05 0.06 0.14
7.0: 0.04 0.01 0.00 0.01 0.00 0.03

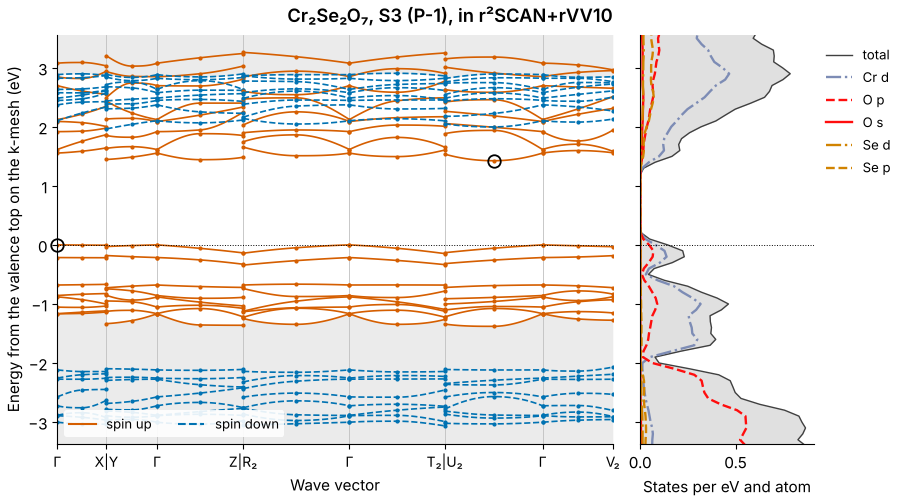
Bands and density of states of S3, in its cell of 22 atoms. The gap is 1.43 eV and indirect. The valence top lies at Γ with most weight on Cr d, and the conduction bottom between U₂ and Γ with most on Cr d. Dots are calculated levels and lines join them in order of energy; only 16 bands round the valence top were kept for each spin, and any others lie in the grey areas. Rings mark the band edges.

S31, an ordered state, has 22 atoms in the cell that was calculated.
Its relaxation, from the learned potential's structure, with the volume in Å³/atom, the pressure in GPa, the largest force in eV/Å and the energy in meV/atom above the last step's:
11.768 +2.23 0.836 +2.25
12.005 +0.95 0.811 +2.96
11.777 +0.21 0.073 +0.02
11.762 +0.13 0.018 0.00
Relaxed:
P-1; a 4.598, b 5.566, c 10.186, α 93.3, β 95.9, γ 91.0
Cr 1f 0.500 0.000 0.500
Cr 1g 0.000 0.500 0.500
Cr 2i 0.417 0.280 0.257
Se 2i 0.014 0.219 0.726
Se 2i 0.238 0.742 0.948
O 2i 0.227 0.012 0.341
O 2i 0.819 0.464 0.664
O 2i 0.775 0.767 0.406
O 2i 0.321 0.730 0.582
O 2i 0.640 0.491 0.154
O 2i 0.364 0.952 0.846
O 2i 0.873 0.740 0.909
Cr has 6 O at 1.93–2.09 Å; Se has 3 O at 1.68–1.76 Å.
By those neighbours, the Cr polyhedra share corners and edges with one another and form sheets; no two Se share an anion. All the bonds between cations and anions together form sheets.

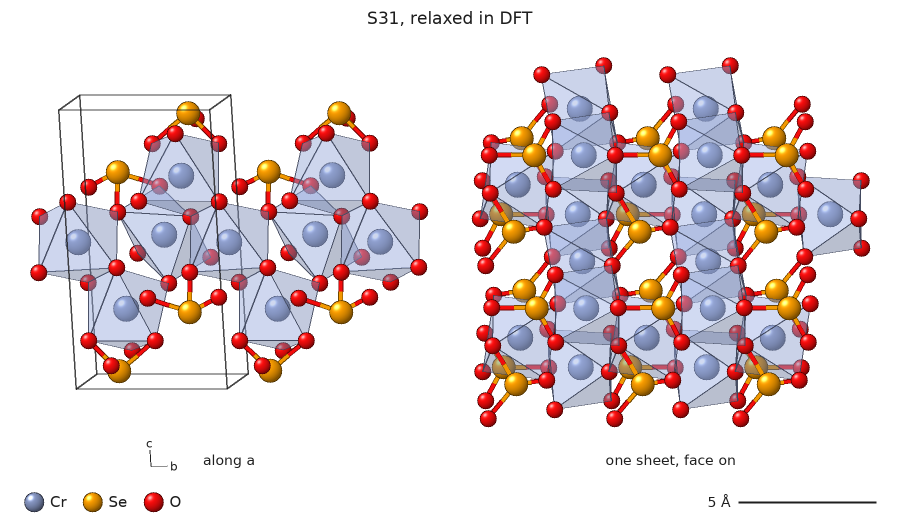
S31, relaxed in DFT, seen along a (left) and as one sheet, face on (right), with its conventional cell outlined. Polyhedra are drawn round Cr.

Volume 11.76 Å³/atom. Energy +28.9 meV/atom above DFT's lowest, where the learned potential had +31.7 above its own lowest of these.
On the final k-mesh, 5×4×3, the largest force is 0.018 eV/Å.
The gap is 0.88 eV, and direct to within 0.005 eV.
The valence top lies at Γ in the up spin, and is, by the weights at the k-mesh's own edge, 64% Cr d and 35% O p. Its inverse masses along x, y and z are 0.38, 0.38 and 0.01 per electron mass.
The conduction bottom lies at Γ in the up spin, and is, by the weights at the k-mesh's own edge, 70% Cr d, 14% Se p, 6% O s and 5% O p. Its inverse masses along x, y and z are 0.49, 0.83 and 0.99 per electron mass.
The net moment's size is 12.00 μB for the 22 atoms, with O -0.01 to 0.06 and Cr 2.65 to 2.72 in the atoms' spheres.
The relaxation and the bands in r²SCAN+rVV10 took 729 s on 16 CPU cores (AMD EPYC).
The bands nearest the valence top, in eV from it, for the up spin:
Γ: -1.47 -1.41 -1.35 -1.13 -1.08 -0.90 -0.63 0.00 0.89 1.70 2.00 2.28 2.34 2.45 2.52 2.64
X: -1.41 -1.25 -1.23 -1.23 -1.14 -1.02 -0.45 -0.33 1.38 1.42 1.81 1.86 2.09 2.18 2.64 2.90
Y: -1.56 -1.53 -1.29 -1.25 -1.22 -1.08 -0.53 -0.51 1.20 1.74 1.81 1.88 2.25 2.55 2.58 2.81
Z: -1.54 -1.44 -1.31 -1.18 -1.09 -0.89 -0.62 0.00 1.09 1.71 1.73 2.00 2.29 2.38 2.50 3.04
R_2: -1.57 -1.38 -1.27 -1.19 -0.97 -0.89 -0.87 -0.05 1.02 1.50 1.86 2.12 2.33 2.35 2.72 2.81
T_2: -1.57 -1.56 -1.26 -1.24 -1.19 -1.10 -0.55 -0.49 1.44 1.47 2.04 2.05 2.14 2.20 2.31 2.81
U_2: -1.37 -1.30 -1.23 -1.23 -1.07 -1.01 -0.45 -0.33 1.24 1.36 1.73 1.83 2.18 2.45 2.84 2.92
V_2: -1.52 -1.35 -1.25 -1.21 -1.00 -0.92 -0.86 -0.04 1.07 1.58 1.95 1.95 2.14 2.35 2.72 2.81
0.5 of the way from Γ to X: -1.43 -1.31 -1.28 -1.18 -1.07 -0.99 -0.60 -0.11 1.10 1.57 1.92 2.02 2.10 2.42 2.63 2.69
0.5 of the way from Y to Γ: -1.45 -1.40 -1.29 -1.24 -1.16 -1.04 -0.66 -0.16 1.03 1.70 1.98 2.10 2.26 2.35 2.50 2.81
0.5 of the way from Γ to Z: -1.51 -1.39 -1.35 -1.14 -1.11 -0.88 -0.63 0.00 0.97 1.70 2.00 2.01 2.31 2.36 2.50 2.96
0.5 of the way from R_2 to Γ: -1.37 -1.30 -1.24 -1.20 -1.14 -1.03 -0.45 -0.37 1.05 1.79 1.95 2.00 2.06 2.31 2.52 2.94
0.5 of the way from Γ to T_2: -1.47 -1.44 -1.30 -1.24 -1.16 -1.02 -0.62 -0.18 1.18 1.63 1.93 2.02 2.13 2.36 2.55 2.81
0.5 of the way from U_2 to Γ: -1.44 -1.30 -1.26 -1.21 -1.06 -0.98 -0.61 -0.11 1.14 1.56 1.95 1.98 2.10 2.23 2.64 2.90
0.5 of the way from Γ to V_2: -1.51 -1.43 -1.31 -1.23 -1.16 -0.95 -0.79 -0.04 1.35 1.53 1.81 1.93 2.01 2.33 2.60 2.87
The bands nearest the valence top, in eV from it, for the down spin:
Γ: -3.31 -3.11 -2.90 -2.57 -2.55 -2.49 -1.85 -1.81 1.54 2.10 2.17 2.34 2.41 2.60 2.66 2.72
X: -3.22 -3.20 -2.75 -2.63 -2.63 -2.54 -2.16 -2.15 1.97 1.97 2.24 2.33 2.42 2.56 2.71 2.74
Y: -3.24 -3.15 -3.03 -2.89 -2.77 -2.68 -2.27 -2.00 1.64 1.74 2.10 2.29 2.38 2.52 2.67 2.68
Z: -3.21 -3.09 -3.00 -2.78 -2.54 -2.22 -2.01 -1.72 1.68 1.94 2.05 2.39 2.47 2.57 2.61 2.65
R_2: -3.23 -3.02 -2.75 -2.74 -2.63 -2.44 -2.29 -2.05 1.53 2.10 2.23 2.26 2.45 2.56 2.62 2.71
T_2: -3.27 -3.06 -3.00 -2.83 -2.81 -2.74 -2.29 -1.98 1.36 2.00 2.19 2.24 2.40 2.47 2.71 2.72
U_2: -3.19 -3.11 -2.74 -2.73 -2.52 -2.52 -2.26 -2.17 1.77 2.13 2.19 2.28 2.39 2.41 2.72 2.75
V_2: -3.27 -2.98 -2.86 -2.71 -2.67 -2.53 -2.35 -2.00 1.48 2.20 2.26 2.31 2.44 2.49 2.60 2.62
0.5 of the way from Γ to X: -3.25 -3.17 -2.93 -2.73 -2.54 -2.49 -2.05 -1.92 1.75 2.03 2.22 2.43 2.54 2.61 2.69 2.71
0.5 of the way from Y to Γ: -3.14 -3.08 -2.97 -2.90 -2.76 -2.54 -2.03 -1.96 1.56 1.97 2.15 2.29 2.44 2.60 2.70 2.72
0.5 of the way from Γ to Z: -3.21 -3.10 -3.00 -2.71 -2.54 -2.33 -1.94 -1.75 1.59 2.05 2.15 2.27 2.44 2.60 2.65 2.69
0.5 of the way from R_2 to Γ: -3.18 -3.08 -3.06 -2.79 -2.68 -2.62 -2.17 -2.00 1.81 1.89 2.20 2.36 2.43 2.60 2.65 2.71
0.5 of the way from Γ to T_2: -3.15 -3.07 -2.95 -2.83 -2.72 -2.69 -2.07 -1.94 1.50 2.01 2.10 2.25 2.48 2.65 2.69 2.76
0.5 of the way from U_2 to Γ: -3.15 -3.07 -2.97 -2.86 -2.52 -2.40 -2.09 -1.91 1.91 1.95 2.21 2.28 2.52 2.58 2.65 2.69
0.5 of the way from Γ to V_2: -3.15 -3.08 -2.87 -2.85 -2.53 -2.52 -2.13 -2.06 1.73 2.02 2.12 2.23 2.46 2.59 2.68 2.71
The density of states per eV and atom, smeared by 0.1 eV, against the energy in eV from the valence top. An orbital's share counts only what lies in the atoms' spheres. Energies with no states are left out. Columns: total, O p, Cr d, Se p, up, down.
-8.0: 0.50 0.22 0.01 0.10 0.21 0.29
-7.8: 0.49 0.23 0.02 0.10 0.28 0.21
-7.6: 0.64 0.31 0.02 0.12 0.32 0.33
-7.4: 0.48 0.24 0.01 0.09 0.20 0.28
-7.2: 0.29 0.14 0.01 0.05 0.12 0.16
-7.0: 0.16 0.07 0.00 0.03 0.09 0.06
-6.8: 0.23 0.11 0.01 0.04 0.14 0.10
-6.6: 0.29 0.15 0.02 0.03 0.19 0.10
-6.4: 0.37 0.19 0.02 0.04 0.16 0.20
-6.2: 0.39 0.21 0.02 0.03 0.24 0.16
-6.0: 0.50 0.28 0.04 0.02 0.31 0.19
-5.8: 0.50 0.28 0.04 0.01 0.27 0.23
-5.6: 0.58 0.34 0.05 0.01 0.29 0.29
-5.4: 0.66 0.39 0.06 0.01 0.36 0.30
-5.2: 0.65 0.39 0.06 0.01 0.32 0.34
-5.0: 0.64 0.38 0.07 0.01 0.35 0.29
-4.8: 0.65 0.39 0.07 0.01 0.36 0.29
-4.6: 0.77 0.47 0.07 0.02 0.37 0.40
-4.4: 0.80 0.50 0.07 0.01 0.40 0.40
-4.2: 0.80 0.50 0.06 0.02 0.41 0.39
-4.0: 0.72 0.46 0.05 0.02 0.32 0.40
-3.8: 0.71 0.46 0.05 0.02 0.37 0.34
-3.6: 0.79 0.52 0.06 0.02 0.41 0.38
-3.4: 0.84 0.56 0.06 0.02 0.39 0.45
-3.2: 0.73 0.48 0.05 0.02 0.36 0.37
-3.0: 0.63 0.41 0.04 0.02 0.32 0.31
-2.8: 0.69 0.44 0.04 0.03 0.34 0.35
-2.6: 0.55 0.34 0.04 0.03 0.26 0.29
-2.4: 0.26 0.16 0.02 0.01 0.12 0.14
-2.2: 0.22 0.12 0.04 0.01 0.06 0.17
-2.0: 0.45 0.17 0.19 0.01 0.25 0.21
-1.8: 0.34 0.06 0.22 0.01 0.30 0.05
-1.6: 0.40 0.05 0.29 0.01 0.39 0.00
-1.4: 0.44 0.07 0.32 0.01 0.44 0.00
-1.2: 0.53 0.10 0.37 0.01 0.53 0.00
-1.0: 0.29 0.07 0.19 0.00 0.29 0.00
-0.8: 0.12 0.03 0.07 0.00 0.12 0.00
-0.6: 0.11 0.03 0.06 0.00 0.11 0.00
-0.4: 0.08 0.03 0.05 0.00 0.08 0.00
-0.2: 0.10 0.03 0.05 0.00 0.10 0.00
0.0: 0.08 0.03 0.04 0.00 0.08 0.00
0.8: 0.01 0.00 0.00 0.00 0.01 0.00
1.0: 0.08 0.01 0.04 0.01 0.08 0.00
1.2: 0.11 0.01 0.06 0.01 0.11 0.00
1.4: 0.13 0.01 0.06 0.02 0.09 0.05
1.6: 0.24 0.03 0.10 0.04 0.13 0.11
1.8: 0.31 0.04 0.15 0.04 0.23 0.08
2.0: 0.49 0.06 0.24 0.06 0.29 0.20
2.2: 0.59 0.06 0.31 0.07 0.25 0.34
2.4: 0.58 0.06 0.31 0.06 0.22 0.35
2.6: 0.72 0.07 0.42 0.07 0.17 0.55
2.8: 0.78 0.08 0.48 0.06 0.17 0.61
3.0: 0.77 0.10 0.47 0.05 0.23 0.53
3.2: 0.65 0.09 0.40 0.05 0.17 0.49
3.4: 0.64 0.10 0.34 0.06 0.21 0.43
3.6: 0.61 0.12 0.28 0.07 0.24 0.37
3.8: 0.47 0.09 0.22 0.06 0.14 0.32
4.0: 0.43 0.09 0.16 0.06 0.13 0.29
4.2: 0.47 0.11 0.16 0.08 0.17 0.30
4.4: 0.43 0.10 0.17 0.06 0.13 0.30
4.6: 0.42 0.10 0.13 0.07 0.16 0.26
4.8: 0.37 0.09 0.10 0.07 0.14 0.23
5.0: 0.38 0.10 0.08 0.07 0.18 0.20
5.2: 0.37 0.10 0.07 0.07 0.15 0.22
5.4: 0.31 0.09 0.05 0.06 0.10 0.21
5.6: 0.29 0.09 0.03 0.06 0.16 0.12
5.8: 0.28 0.09 0.02 0.06 0.16 0.12
6.0: 0.39 0.13 0.04 0.09 0.16 0.23
6.2: 0.32 0.11 0.03 0.08 0.15 0.17
6.4: 0.16 0.05 0.02 0.04 0.01 0.15
6.6: 0.05 0.02 0.01 0.01 0.00 0.05

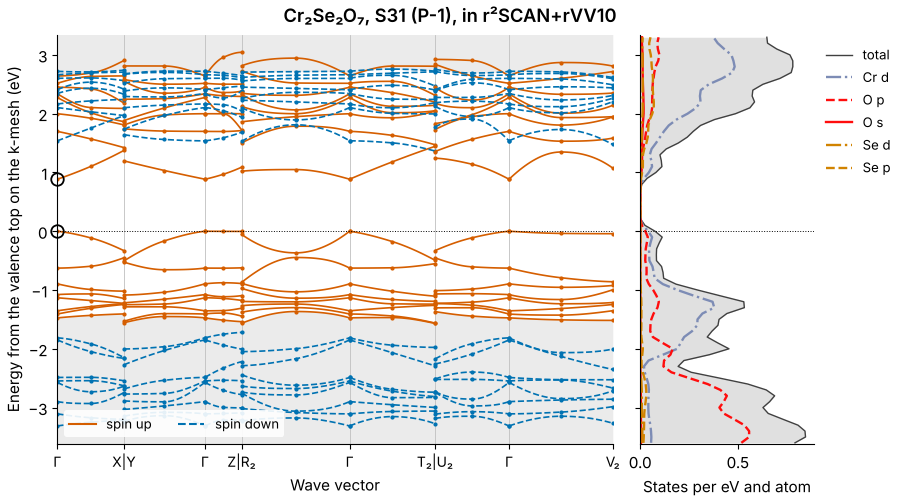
Bands and density of states of S31, in its cell of 22 atoms. The gap is 0.88 eV and direct. The valence top lies at Γ with most weight on Cr d, and the conduction bottom at Γ with most on Cr d. Dots are calculated levels and lines join them in order of energy; only 16 bands round the valence top were kept for each spin, and any others lie in the grey areas. Rings mark the band edges.

S4, an ordered state, has 22 atoms in the cell that was calculated.
Its relaxation, from the learned potential's structure, with the volume in Å³/atom, the pressure in GPa, the largest force in eV/Å and the energy in meV/atom above the last step's:
12.024 +2.47 0.706 +2.75
12.266 +1.11 0.693 +3.37
12.140 -0.33 0.088 +0.48
12.056 -0.01 0.220 +0.90
12.098 +0.11 0.042 -0.01
12.086 +0.12 0.035 0.00
Relaxed:
P-1; a 5.060, b 7.312, c 7.845, α 70.3, β 88.6, γ 77.1
Cr 2i 0.681 0.811 0.025
Cr 2i 0.761 0.329 0.760
Se 2i 0.316 0.211 0.537
Se 2i 0.232 0.703 0.798
O 2i 0.142 0.201 0.740
O 2i 0.392 0.715 0.448
O 2i 0.923 0.326 0.997
O 2i 0.135 0.418 0.381
O 2i 0.335 0.912 0.096
O 2i 0.601 0.545 0.166
O 2i 0.507 0.795 0.809
Cr has 6 O at 1.89–2.06 Å; Se has 3 O at 1.68–1.79 Å.
By those neighbours, the Cr polyhedra share corners and edges with one another and form chains; no two Se share an anion. All the bonds between cations and anions together form a three-dimensional network.

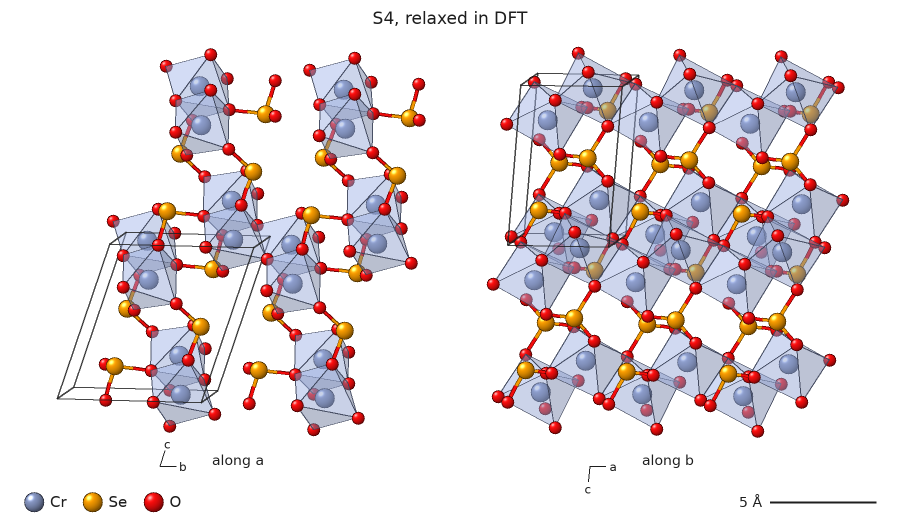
S4, relaxed in DFT, seen along a (left) and along b (right), with its conventional cell outlined. Polyhedra are drawn round Cr.

Volume 12.09 Å³/atom. Energy +10.5 meV/atom above DFT's lowest, where the learned potential had +10.9 above its own lowest of these.
On the final k-mesh, 5×4×3, the largest force is 0.033 eV/Å.
The gap is 1.40 eV, and the smallest direct one 1.44 eV.
The valence top lies at R_2 in the up spin, and is, by the weights at the k-mesh's own edge, 64% Cr d and 33% O p. Its inverse masses along x, y and z are 0.16, 0.26 and 0.19 per electron mass.
The conduction bottom lies at V_2 in the up spin, and is, by the weights at the k-mesh's own edge, 71% Cr d, 13% Se p, 6% O s and 6% O p. Its inverse masses along x, y and z are 0.08, 0.68 and 1.42 per electron mass.
The net moment's size is 12.00 μB for the 22 atoms, with O 0.01 to 0.07 and Cr 2.65 in the atoms' spheres.
The relaxation and the bands in r²SCAN+rVV10 took 3755 s on 16 CPU cores (Intel(R) Xeon(R) Processor).
The bands nearest the valence top, in eV from it, for the up spin:
Γ: -1.11 -1.05 -1.00 -0.99 -0.81 -0.71 -0.20 -0.09 1.83 2.06 2.23 2.26 2.61 2.91 2.96 3.38
X: -1.10 -1.07 -0.91 -0.81 -0.78 -0.57 -0.14 -0.13 2.00 2.13 2.16 2.25 2.55 2.71 3.04 3.22
Y: -1.16 -0.99 -0.96 -0.84 -0.81 -0.74 -0.23 -0.03 1.50 1.81 1.85 2.24 2.55 3.08 3.29 3.37
Z: -1.17 -1.07 -1.07 -0.79 -0.71 -0.69 -0.13 -0.11 1.68 2.06 2.17 2.25 2.85 2.98 3.16 3.47
R_2: -1.03 -0.99 -0.98 -0.92 -0.71 -0.71 -0.09 0.02 1.46 1.84 2.13 2.21 2.50 2.61 3.04 3.44
T_2: -1.10 -1.07 -1.02 -0.85 -0.76 -0.67 -0.10 -0.09 1.53 1.83 2.33 2.48 2.50 2.72 3.06 3.19
U_2: -1.11 -1.03 -0.95 -0.83 -0.72 -0.69 -0.12 -0.04 1.83 1.99 2.08 2.27 2.73 2.78 3.09 3.48
V_2: -1.05 -1.03 -0.95 -0.78 -0.72 -0.62 -0.17 -0.05 1.42 1.95 2.02 2.22 2.40 2.81 2.98 3.60
0.5 of the way from Γ to X: -1.19 -1.08 -0.98 -0.86 -0.80 -0.64 -0.19 -0.11 1.85 2.01 2.16 2.30 2.63 2.81 3.08 3.52
0.5 of the way from Y to Γ: -1.09 -1.08 -0.96 -0.90 -0.82 -0.72 -0.22 -0.06 1.67 1.86 2.00 2.35 2.56 3.01 3.14 3.42
0.5 of the way from Γ to Z: -1.09 -1.06 -1.06 -0.86 -0.78 -0.70 -0.17 -0.09 1.75 2.01 2.10 2.45 2.65 2.94 3.09 3.45
0.5 of the way from R_2 to Γ: -1.14 -1.06 -1.01 -0.87 -0.81 -0.68 -0.12 -0.07 1.69 1.86 2.18 2.25 2.53 2.73 3.18 3.44
0.5 of the way from Γ to T_2: -1.12 -1.03 -1.01 -0.94 -0.78 -0.68 -0.15 -0.09 1.64 1.98 2.24 2.33 2.57 2.81 3.08 3.36
0.5 of the way from U_2 to Γ: -1.09 -1.07 -0.97 -0.87 -0.82 -0.70 -0.13 -0.08 1.77 1.89 2.15 2.40 2.67 2.92 3.13 3.45
0.5 of the way from Γ to V_2: -1.13 -1.09 -0.97 -0.83 -0.81 -0.66 -0.17 -0.08 1.64 1.89 2.13 2.48 2.50 2.87 3.05 3.45
The bands nearest the valence top, in eV from it, for the down spin:
Γ: -2.89 -2.88 -2.55 -2.43 -2.31 -1.98 -1.89 -1.69 2.32 2.57 2.67 2.76 2.78 2.89 3.06 3.12
X: -2.96 -2.73 -2.57 -2.40 -2.34 -2.29 -1.96 -1.95 2.06 2.08 2.40 2.67 2.84 2.87 2.98 3.13
Y: -2.88 -2.71 -2.70 -2.50 -2.08 -2.04 -2.02 -1.78 2.33 2.47 2.52 2.66 2.74 2.88 2.96 3.00
Z: -2.94 -2.65 -2.62 -2.50 -2.44 -2.10 -1.95 -1.80 2.18 2.59 2.71 2.71 2.86 2.90 3.06 3.13
R_2: -2.93 -2.83 -2.63 -2.37 -2.31 -2.19 -1.95 -1.85 1.98 2.04 2.27 2.59 2.73 2.79 2.93 2.99
T_2: -2.81 -2.78 -2.77 -2.63 -2.19 -2.14 -1.95 -1.72 2.26 2.32 2.50 2.50 2.82 2.85 2.90 3.09
U_2: -2.91 -2.77 -2.62 -2.52 -2.44 -2.21 -1.84 -1.83 2.06 2.27 2.44 2.65 2.71 2.88 2.98 3.17
V_2: -2.91 -2.75 -2.69 -2.54 -2.43 -2.19 -1.95 -1.89 2.02 2.21 2.33 2.50 2.70 2.73 2.88 3.00
0.5 of the way from Γ to X: -2.84 -2.78 -2.74 -2.53 -2.29 -2.10 -1.89 -1.83 2.09 2.35 2.45 2.73 2.81 2.94 3.01 3.07
0.5 of the way from Y to Γ: -2.91 -2.79 -2.63 -2.44 -2.18 -2.01 -1.94 -1.74 2.33 2.48 2.69 2.72 2.77 2.85 2.91 3.07
0.5 of the way from Γ to Z: -2.90 -2.84 -2.59 -2.47 -2.36 -1.99 -1.95 -1.76 2.34 2.50 2.69 2.74 2.84 2.86 2.94 3.15
0.5 of the way from R_2 to Γ: -2.86 -2.73 -2.67 -2.54 -2.36 -2.07 -1.91 -1.78 2.18 2.22 2.42 2.69 2.78 2.84 2.91 3.01
0.5 of the way from Γ to T_2: -2.89 -2.80 -2.58 -2.52 -2.30 -2.03 -1.95 -1.72 2.23 2.49 2.59 2.64 2.84 2.86 2.93 3.06
0.5 of the way from U_2 to Γ: -2.92 -2.87 -2.69 -2.50 -2.34 -2.08 -1.90 -1.76 2.17 2.31 2.44 2.65 2.81 2.97 3.08 3.12
0.5 of the way from Γ to V_2: -2.90 -2.78 -2.77 -2.46 -2.24 -2.10 -1.98 -1.80 2.05 2.38 2.53 2.62 2.72 2.86 3.00 3.06
The density of states per eV and atom, smeared by 0.1 eV, against the energy in eV from the valence top. An orbital's share counts only what lies in the atoms' spheres. Energies with no states are left out. Columns: total, O p, Cr d, Se p, up, down.
-8.0: 0.61 0.29 0.02 0.12 0.27 0.34
-7.8: 0.54 0.26 0.02 0.11 0.27 0.27
-7.6: 0.65 0.31 0.02 0.14 0.33 0.32
-7.4: 0.60 0.29 0.02 0.12 0.28 0.31
-7.2: 0.41 0.20 0.01 0.09 0.18 0.23
-7.0: 0.23 0.10 0.01 0.05 0.10 0.13
-6.8: 0.20 0.08 0.01 0.04 0.10 0.10
-6.6: 0.24 0.10 0.01 0.05 0.15 0.09
-6.4: 0.32 0.14 0.02 0.05 0.18 0.13
-6.2: 0.33 0.15 0.02 0.04 0.18 0.15
-6.0: 0.35 0.18 0.03 0.03 0.22 0.14
-5.8: 0.47 0.26 0.04 0.02 0.29 0.19
-5.6: 0.58 0.33 0.05 0.02 0.31 0.27
-5.4: 0.71 0.41 0.06 0.02 0.38 0.34
-5.2: 0.71 0.41 0.07 0.02 0.35 0.36
-5.0: 0.68 0.39 0.07 0.02 0.34 0.34
-4.8: 0.65 0.38 0.07 0.02 0.36 0.29
-4.6: 0.66 0.39 0.07 0.01 0.33 0.33
-4.4: 0.61 0.36 0.06 0.01 0.29 0.32
-4.2: 0.65 0.39 0.06 0.01 0.33 0.32
-4.0: 0.72 0.44 0.06 0.02 0.40 0.32
-3.8: 0.75 0.47 0.06 0.02 0.35 0.40
-3.6: 0.79 0.50 0.06 0.02 0.41 0.38
-3.4: 0.83 0.53 0.05 0.02 0.42 0.41
-3.2: 0.83 0.54 0.05 0.02 0.41 0.43
-3.0: 0.78 0.51 0.05 0.02 0.39 0.39
-2.8: 0.72 0.48 0.04 0.02 0.34 0.39
-2.6: 0.62 0.41 0.04 0.02 0.30 0.32
-2.4: 0.49 0.31 0.03 0.02 0.24 0.25
-2.2: 0.45 0.28 0.03 0.02 0.20 0.25
-2.0: 0.35 0.24 0.02 0.01 0.08 0.27
-1.8: 0.23 0.16 0.01 0.01 0.01 0.22
-1.6: 0.15 0.04 0.09 0.00 0.12 0.03
-1.4: 0.43 0.06 0.31 0.01 0.43 0.00
-1.2: 0.53 0.09 0.37 0.01 0.53 0.00
-1.0: 0.53 0.10 0.36 0.01 0.53 0.00
-0.8: 0.44 0.08 0.31 0.00 0.44 0.00
-0.6: 0.20 0.04 0.14 0.00 0.20 0.00
-0.4: 0.02 0.00 0.01 0.00 0.02 0.00
-0.2: 0.22 0.07 0.13 0.00 0.22 0.00
0.0: 0.21 0.06 0.12 0.00 0.21 0.00
0.2: 0.01 0.00 0.00 0.00 0.01 0.00
1.4: 0.03 0.00 0.02 0.00 0.03 0.00
1.6: 0.13 0.01 0.08 0.01 0.13 0.00
1.8: 0.17 0.01 0.10 0.02 0.16 0.01
2.0: 0.35 0.03 0.20 0.03 0.24 0.11
2.2: 0.40 0.04 0.23 0.04 0.21 0.19
2.4: 0.47 0.04 0.27 0.05 0.19 0.28
2.6: 0.49 0.05 0.28 0.05 0.17 0.32
2.8: 0.59 0.06 0.35 0.05 0.17 0.42
3.0: 0.62 0.07 0.37 0.04 0.18 0.44
3.2: 0.73 0.07 0.46 0.05 0.16 0.57
3.4: 0.67 0.08 0.39 0.05 0.17 0.49
3.6: 0.72 0.10 0.41 0.06 0.21 0.50
3.8: 0.64 0.10 0.32 0.06 0.19 0.45
4.0: 0.57 0.11 0.22 0.08 0.21 0.36
4.2: 0.51 0.11 0.18 0.07 0.20 0.31
4.4: 0.55 0.13 0.17 0.09 0.24 0.31
4.6: 0.48 0.12 0.14 0.08 0.20 0.28
4.8: 0.44 0.11 0.13 0.07 0.17 0.27
5.0: 0.49 0.13 0.14 0.08 0.20 0.29
5.2: 0.45 0.13 0.11 0.08 0.21 0.24
5.4: 0.43 0.13 0.09 0.08 0.21 0.22
5.6: 0.51 0.15 0.08 0.10 0.28 0.24
5.8: 0.51 0.16 0.09 0.10 0.22 0.29
6.0: 0.45 0.14 0.07 0.09 0.16 0.29
6.2: 0.27 0.08 0.05 0.05 0.03 0.24
6.4: 0.12 0.04 0.03 0.02 0.00 0.12
6.6: 0.02 0.01 0.00 0.00 0.00 0.02

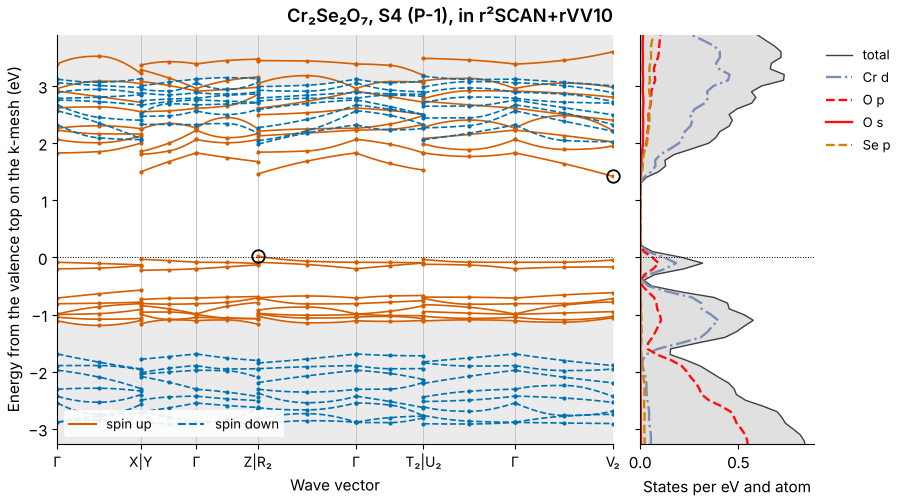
Bands and density of states of S4, in its cell of 22 atoms. The gap is 1.40 eV and indirect. The valence top lies at R₂ with most weight on Cr d, and the conduction bottom at V₂ with most on Cr d. Dots are calculated levels and lines join them in order of energy; only 16 bands round the valence top were kept for each spin, and any others lie in the grey areas. Rings mark the band edges.

S5, an ordered state, has 22 atoms in the cell that was calculated.
Its relaxation, from the learned potential's structure, with the volume in Å³/atom, the pressure in GPa, the largest force in eV/Å and the energy in meV/atom above the last step's:
12.331 +2.12 0.793 +2.05
12.579 +1.07 0.785 +2.85
12.337 +0.06 0.053 +0.10
12.270 -0.05 0.204 +0.86
12.316 +0.11 0.021 0.00
Relaxed:
P21/m; a 4.603, b 5.810, c 10.139, α 90.0, β 92.1, γ 90.0
Cr 2a 0.000 0.500 0.000
Cr 2e 0.873 0.750 0.747
Se 2e 0.511 0.750 0.206
Se 2e 0.750 0.250 0.452
O 4f 0.697 0.480 0.852
O 2e 0.233 0.250 0.915
O 2e 0.864 0.250 0.102
O 4f 0.115 0.963 0.650
O 2e 0.392 0.250 0.412
Cr has 6 O at 1.90–2.08 Å; Se has 3 O at 1.68–1.74 Å.
By those neighbours, the Cr polyhedra share edges with one another and form chains; no two Se share an anion. All the bonds between cations and anions together form sheets.

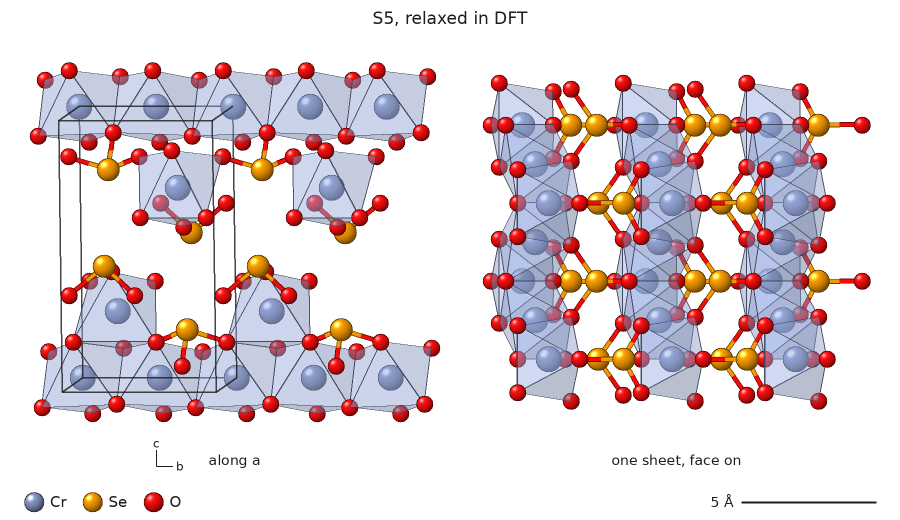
S5, relaxed in DFT, seen along a (left) and as one sheet, face on (right), with its conventional cell outlined. Polyhedra are drawn round Cr.

Volume 12.32 Å³/atom. Energy +8.6 meV/atom above DFT's lowest, where the learned potential had +11.6 above its own lowest of these.
On the final k-mesh, 5×4×3, the largest force is 0.021 eV/Å.
The gap is 1.47 eV, and direct.
The valence top lies at Γ in the up spin, and is, by the weights at the k-mesh's own edge, 61% Cr d and 34% O p. Its inverse masses along x, y and z are 0.25, 0.14 and 0.33 per electron mass.
The conduction bottom lies at Γ in the up spin, and is, by the weights at the k-mesh's own edge, 69% Cr d, 14% Se p, 8% O p and 4% O s. Its inverse masses along x, y and z are 0.95, 0.15 and 0.06 per electron mass.
The net moment's size is 12.00 μB for the 22 atoms, with O 0.00 to 0.08 and Cr 2.65 to 2.68 in the atoms' spheres.
The relaxation and the bands in r²SCAN+rVV10 took 1894 s on 16 CPU cores (AMD EPYC).
The bands nearest the valence top, in eV from it, for the up spin:
Γ: -1.02 -0.90 -0.90 -0.73 -0.73 -0.53 -0.45 0.00 1.47 1.88 2.73 2.74 2.87 3.04 3.29 3.62
Z: -0.83 -0.83 -0.75 -0.75 -0.67 -0.67 -0.11 -0.11 1.70 1.70 2.17 2.17 2.83 2.83 3.40 3.40
D: -0.88 -0.88 -0.77 -0.77 -0.65 -0.65 -0.11 -0.11 1.66 1.66 2.12 2.12 3.03 3.03 3.32 3.32
B: -1.09 -0.89 -0.83 -0.73 -0.66 -0.56 -0.45 -0.06 1.48 1.97 2.72 2.74 2.76 2.95 3.07 3.62
A: -1.21 -1.08 -0.87 -0.78 -0.66 -0.65 -0.49 -0.08 1.97 2.22 2.51 2.72 2.72 2.82 2.89 3.22
E: -0.91 -0.91 -0.76 -0.76 -0.72 -0.72 -0.13 -0.13 2.15 2.15 2.40 2.40 2.65 2.65 3.13 3.13
C_2: -0.98 -0.98 -0.80 -0.80 -0.64 -0.64 -0.13 -0.13 2.17 2.17 2.45 2.45 2.50 2.50 3.13 3.13
Y_2: -1.17 -1.06 -0.88 -0.78 -0.67 -0.60 -0.49 -0.10 2.01 2.15 2.49 2.62 2.69 2.93 3.03 3.19
0.5 of the way from Γ to Z: -0.95 -0.91 -0.85 -0.75 -0.72 -0.49 -0.35 -0.03 1.52 1.86 2.35 2.40 2.94 3.08 3.13 3.60
0.5 of the way from Z to D: -0.86 -0.86 -0.76 -0.76 -0.66 -0.66 -0.11 -0.11 1.68 1.68 2.14 2.14 2.92 2.92 3.36 3.36
0.5 of the way from D to B: -0.95 -0.89 -0.83 -0.77 -0.60 -0.58 -0.32 -0.07 1.51 1.88 2.35 2.37 2.95 3.11 3.11 3.52
0.5 of the way from B to Γ: -1.04 -0.89 -0.87 -0.73 -0.71 -0.49 -0.49 -0.03 1.47 1.92 2.73 2.75 2.83 3.03 3.08 3.66
0.5 of the way from Γ to A: -1.04 -0.89 -0.86 -0.76 -0.75 -0.54 -0.49 -0.07 1.82 1.96 2.60 2.75 2.79 2.88 2.94 3.27
0.5 of the way from A to E: -1.05 -0.96 -0.85 -0.74 -0.71 -0.63 -0.34 -0.09 2.03 2.24 2.40 2.54 2.71 2.78 2.99 3.18
0.5 of the way from E to Z: -0.88 -0.88 -0.77 -0.77 -0.66 -0.66 -0.14 -0.14 1.84 1.84 2.30 2.30 2.79 2.79 3.22 3.22
0.5 of the way from Z to C_2: -0.88 -0.88 -0.80 -0.80 -0.64 -0.64 -0.13 -0.13 1.84 1.84 2.35 2.35 2.73 2.73 3.21 3.21
0.5 of the way from C_2 to Y_2: -1.05 -1.03 -0.87 -0.69 -0.69 -0.61 -0.35 -0.10 2.06 2.19 2.49 2.55 2.57 2.79 2.95 3.28
0.5 of the way from Y_2 to Γ: -1.04 -0.90 -0.86 -0.75 -0.70 -0.55 -0.52 -0.06 1.84 1.89 2.61 2.73 2.73 2.97 3.21 3.31
The bands nearest the valence top, in eV from it, for the down spin:
Γ: -2.86 -2.68 -2.67 -2.44 -2.11 -2.09 -1.95 -1.61 2.23 2.27 2.53 2.73 3.07 3.14 3.18 3.32
Z: -2.71 -2.71 -2.62 -2.62 -2.35 -2.35 -1.78 -1.78 2.47 2.47 2.66 2.66 2.97 2.97 3.13 3.13
D: -2.65 -2.65 -2.46 -2.46 -2.35 -2.35 -1.89 -1.89 2.31 2.31 2.80 2.80 2.84 2.84 3.21 3.21
B: -2.88 -2.47 -2.41 -2.41 -2.34 -2.25 -2.20 -1.43 2.29 2.31 2.73 2.76 2.81 2.99 3.08 3.20
A: -2.84 -2.71 -2.58 -2.49 -2.42 -2.05 -2.05 -1.88 1.90 2.00 2.37 2.89 2.97 3.03 3.23 3.24
E: -2.97 -2.97 -2.61 -2.61 -2.01 -2.01 -1.96 -1.96 2.55 2.55 2.72 2.72 3.08 3.08 3.13 3.13
C_2: -2.95 -2.95 -2.42 -2.42 -2.27 -2.27 -1.93 -1.93 2.49 2.49 2.79 2.79 3.09 3.09 3.20 3.20
Y_2: -2.79 -2.65 -2.55 -2.52 -2.20 -2.12 -2.07 -1.99 2.00 2.07 2.41 2.93 3.00 3.00 3.15 3.19
0.5 of the way from Γ to Z: -2.73 -2.68 -2.62 -2.48 -2.34 -2.15 -1.95 -1.62 2.28 2.37 2.64 2.75 3.13 3.14 3.17 3.22
0.5 of the way from Z to D: -2.68 -2.68 -2.54 -2.54 -2.35 -2.35 -1.83 -1.83 2.38 2.38 2.75 2.75 2.90 2.90 3.19 3.19
0.5 of the way from D to B: -2.77 -2.57 -2.53 -2.34 -2.33 -2.32 -2.15 -1.57 2.31 2.37 2.68 2.71 3.03 3.06 3.16 3.20
0.5 of the way from B to Γ: -2.87 -2.62 -2.58 -2.38 -2.18 -2.16 -2.10 -1.50 2.27 2.28 2.58 2.75 2.98 3.09 3.13 3.21
0.5 of the way from Γ to A: -2.65 -2.62 -2.62 -2.39 -2.36 -2.21 -2.14 -1.85 2.15 2.39 2.39 2.79 2.85 2.99 3.15 3.20
0.5 of the way from A to E: -2.94 -2.67 -2.65 -2.63 -2.22 -2.03 -1.99 -1.87 2.16 2.28 2.51 2.83 3.07 3.13 3.14 3.20
0.5 of the way from E to Z: -2.79 -2.79 -2.58 -2.58 -2.22 -2.22 -1.96 -1.96 2.44 2.44 2.72 2.72 2.99 2.99 3.11 3.11
0.5 of the way from Z to C_2: -2.79 -2.79 -2.50 -2.50 -2.32 -2.32 -1.93 -1.93 2.50 2.50 2.72 2.72 2.96 2.96 3.17 3.17
0.5 of the way from C_2 to Y_2: -2.84 -2.76 -2.63 -2.34 -2.27 -2.16 -2.01 -1.92 2.23 2.31 2.54 2.80 3.03 3.03 3.15 3.26
0.5 of the way from Y_2 to Γ: -2.72 -2.67 -2.52 -2.38 -2.35 -2.15 -2.08 -1.88 2.14 2.42 2.46 2.73 2.85 3.05 3.15 3.21
The density of states per eV and atom, smeared by 0.1 eV, against the energy in eV from the valence top. An orbital's share counts only what lies in the atoms' spheres. Energies with no states are left out. Columns: total, O p, Cr d, Se p, up, down.
-8.0: 0.42 0.21 0.01 0.09 0.16 0.26
-7.8: 0.26 0.12 0.01 0.05 0.13 0.14
-7.6: 0.37 0.16 0.01 0.08 0.21 0.16
-7.4: 0.47 0.20 0.01 0.10 0.24 0.23
-7.2: 0.45 0.20 0.01 0.09 0.23 0.22
-7.0: 0.68 0.31 0.02 0.13 0.34 0.33
-6.8: 0.46 0.22 0.01 0.09 0.18 0.28
-6.6: 0.25 0.12 0.01 0.05 0.12 0.13
-6.4: 0.15 0.07 0.01 0.03 0.08 0.08
-6.2: 0.21 0.09 0.01 0.03 0.13 0.08
-6.0: 0.29 0.14 0.02 0.03 0.21 0.08
-5.8: 0.48 0.24 0.04 0.04 0.31 0.17
-5.6: 0.64 0.34 0.05 0.03 0.36 0.28
-5.4: 0.65 0.36 0.06 0.02 0.37 0.28
-5.2: 0.64 0.37 0.06 0.02 0.27 0.37
-5.0: 0.66 0.38 0.07 0.02 0.32 0.34
-4.8: 0.60 0.34 0.07 0.01 0.41 0.19
-4.6: 0.67 0.39 0.08 0.02 0.29 0.38
-4.4: 0.77 0.45 0.08 0.02 0.39 0.38
-4.2: 0.67 0.40 0.06 0.02 0.42 0.25
-4.0: 0.78 0.48 0.06 0.02 0.38 0.40
-3.8: 0.85 0.53 0.07 0.02 0.39 0.46
-3.6: 0.75 0.48 0.06 0.01 0.38 0.37
-3.4: 0.81 0.53 0.05 0.01 0.38 0.43
-3.2: 0.68 0.45 0.04 0.01 0.27 0.41
-3.0: 0.70 0.46 0.04 0.02 0.35 0.35
-2.8: 0.83 0.55 0.05 0.02 0.41 0.42
-2.6: 0.74 0.49 0.04 0.03 0.32 0.42
-2.4: 0.62 0.40 0.03 0.03 0.29 0.33
-2.2: 0.64 0.42 0.03 0.03 0.31 0.33
-2.0: 0.38 0.25 0.02 0.02 0.13 0.25
-1.8: 0.15 0.09 0.01 0.01 0.02 0.13
-1.6: 0.10 0.04 0.04 0.00 0.06 0.05
-1.4: 0.31 0.05 0.22 0.00 0.31 0.01
-1.2: 0.43 0.07 0.30 0.01 0.43 0.00
-1.0: 0.47 0.07 0.34 0.01 0.47 0.00
-0.8: 0.60 0.09 0.44 0.01 0.60 0.00
-0.6: 0.39 0.08 0.27 0.00 0.39 0.00
-0.4: 0.15 0.04 0.10 0.00 0.15 0.00
-0.2: 0.17 0.05 0.10 0.00 0.17 0.00
0.0: 0.14 0.04 0.08 0.00 0.14 0.00
1.4: 0.02 0.00 0.01 0.00 0.02 0.00
1.6: 0.07 0.01 0.04 0.01 0.07 0.00
1.8: 0.16 0.01 0.10 0.02 0.16 0.00
2.0: 0.18 0.02 0.10 0.02 0.14 0.04
2.2: 0.29 0.03 0.16 0.03 0.14 0.15
2.4: 0.46 0.05 0.24 0.05 0.22 0.24
2.6: 0.46 0.05 0.24 0.05 0.22 0.24
2.8: 0.56 0.06 0.29 0.06 0.27 0.29
3.0: 0.70 0.08 0.39 0.07 0.26 0.45
3.2: 0.84 0.09 0.51 0.06 0.20 0.63
3.4: 0.76 0.08 0.48 0.05 0.13 0.63
3.6: 0.72 0.09 0.43 0.05 0.17 0.56
3.8: 0.66 0.10 0.35 0.06 0.22 0.44
4.0: 0.61 0.11 0.28 0.07 0.21 0.40
4.2: 0.51 0.11 0.17 0.08 0.21 0.30
4.4: 0.52 0.12 0.15 0.09 0.22 0.30
4.6: 0.50 0.12 0.15 0.08 0.21 0.29
4.8: 0.42 0.10 0.14 0.06 0.14 0.28
5.0: 0.42 0.10 0.15 0.06 0.15 0.28
5.2: 0.41 0.10 0.13 0.06 0.15 0.26
5.4: 0.42 0.11 0.10 0.07 0.22 0.20
5.6: 0.32 0.09 0.08 0.05 0.11 0.21
5.8: 0.40 0.12 0.09 0.07 0.15 0.25
6.0: 0.31 0.10 0.05 0.06 0.17 0.14
6.2: 0.27 0.08 0.04 0.05 0.08 0.19
6.4: 0.21 0.07 0.03 0.04 0.05 0.16
6.6: 0.22 0.07 0.01 0.05 0.12 0.10
6.8: 0.24 0.08 0.01 0.06 0.11 0.14
7.0: 0.15 0.05 0.01 0.04 0.04 0.11
7.2: 0.02 0.01 0.00 0.01 0.00 0.02
7.8: 0.02 0.00 0.00 0.00 0.02 0.00
8.0: 0.03 0.01 0.00 0.00 0.03 0.00
8.2: 0.07 0.01 0.00 0.00 0.05 0.02

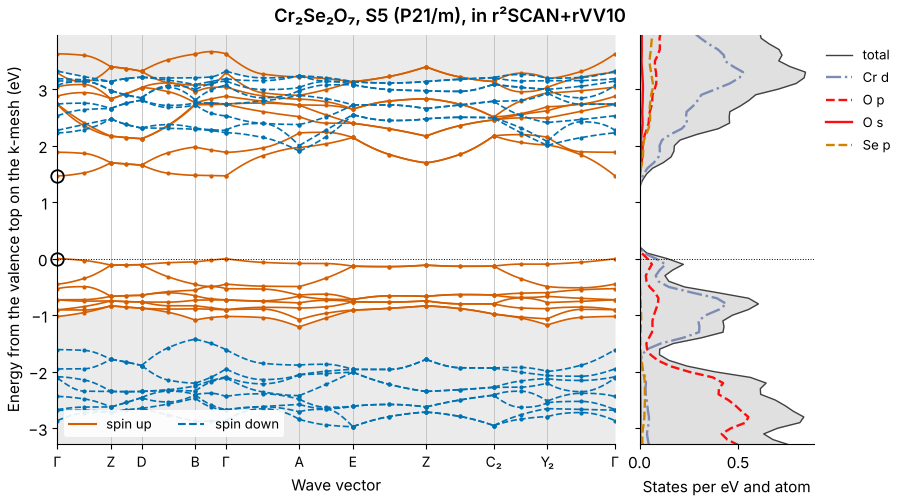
Bands and density of states of S5, in its cell of 22 atoms. The gap is 1.47 eV and direct. The valence top lies at Γ with most weight on Cr d, and the conduction bottom at Γ with most on Cr d. Dots are calculated levels and lines join them in order of energy; only 16 bands round the valence top were kept for each spin, and any others lie in the grey areas. Rings mark the band edges.

S7, an ordered state, has 22 atoms in the cell that was calculated.
Its relaxation, from the learned potential's structure, with the volume in Å³/atom, the pressure in GPa, the largest force in eV/Å and the energy in meV/atom above the last step's:
12.776 +2.30 0.758 +2.39
12.869 +0.10 0.063 +0.13
12.879 -0.49 0.241 +1.05
12.868 +0.02 0.033 0.00
Relaxed:
C2; a 13.714, b 10.953, c 3.925, α 90.0, β 106.2, γ 90.0
Cr 4c 0.882 0.497 0.885
Cr 2b 0.000 0.639 0.500
Cr 2b 0.000 0.355 0.500
Se 4c 0.671 0.641 0.877
Se 4c 0.338 0.376 0.476
O 2a 0.000 0.613 0.000
O 4c 0.895 0.762 0.324
O 4c 0.104 0.229 0.548
O 4c 0.903 0.497 0.405
O 2a 0.000 0.380 0.000
O 4c 0.777 0.369 0.827
O 4c 0.606 0.496 0.733
O 4c 0.774 0.620 0.726
Cr has 6 O at 1.95–2.02 Å; Se has 3 O at 1.66–1.83 Å.
By those neighbours, the Cr polyhedra share corners and edges with one another and form chains; the Se polyhedra share corners with one another and form isolated groups. All the bonds between cations and anions together form a three-dimensional network.

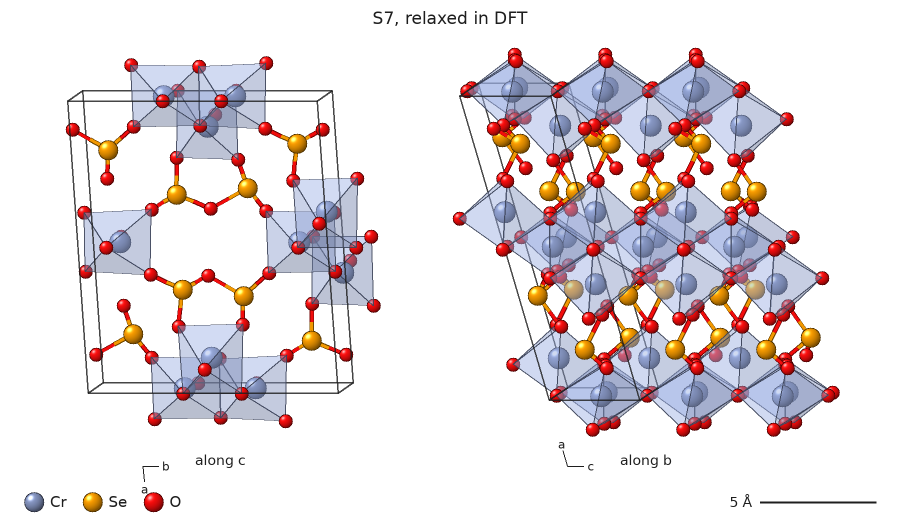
S7, relaxed in DFT, seen along c (left) and along b (right), with its conventional cell outlined. Polyhedra are drawn round Cr.

Volume 12.87 Å³/atom. Energy +10.7 meV/atom above DFT's lowest, where the learned potential had +16.2 above its own lowest of these.
On the final k-mesh, 6×3×3, the largest force is 0.036 eV/Å.
The gap is 1.86 eV, and the smallest direct one 2.37 eV.
The valence top lies at D in the up spin, and is, by the weights at the k-mesh's own edge, 74% Cr d and 23% O p. Its inverse masses along x, y and z are 0.05, 0.42 and 0.47 per electron mass.
The conduction bottom lies at Y_2 in the down spin, and is, by the weights at the k-mesh's own edge, 88% Cr d and 6% Se p. Its inverse masses along x, y and z are 0.55, 0.39 and 1.40 per electron mass.
The net moment's size is 12.00 μB for the 22 atoms, with Cr 2.68 in the atoms' spheres.
The relaxation and the bands in r²SCAN+rVV10 took 2188 s on 16 CPU cores (AMD EPYC).
The bands nearest the valence top, in eV from it, for the up spin:
Γ: -0.77 -0.77 -0.76 -0.69 -0.61 -0.58 -0.44 -0.36 2.01 2.27 2.31 2.32 2.69 2.77 2.81 2.93
C: -0.79 -0.76 -0.68 -0.67 -0.63 -0.60 -0.51 -0.36 2.14 2.18 2.20 2.27 2.65 2.67 2.92 2.99
C_2: -0.79 -0.76 -0.68 -0.67 -0.63 -0.60 -0.51 -0.36 2.14 2.18 2.20 2.27 2.65 2.67 2.92 2.99
Y_2: -0.79 -0.76 -0.67 -0.67 -0.63 -0.58 -0.52 -0.38 2.14 2.17 2.21 2.26 2.63 2.67 2.93 3.05
M_2: -0.49 -0.46 -0.38 -0.30 -0.21 -0.15 -0.08 -0.06 2.61 2.79 3.08 3.21 3.22 3.46 3.77 3.80
D: -0.46 -0.44 -0.35 -0.30 -0.23 -0.18 -0.09 0.01 2.55 2.97 2.99 3.18 3.24 3.30 3.77 3.85
D_2: -0.46 -0.44 -0.35 -0.30 -0.23 -0.18 -0.09 0.01 2.55 2.97 2.99 3.18 3.24 3.30 3.77 3.85
A: -0.50 -0.48 -0.37 -0.35 -0.23 -0.20 -0.03 -0.03 2.75 2.81 2.95 3.01 3.42 3.48 3.77 3.77
L_2: -0.51 -0.46 -0.33 -0.29 -0.21 -0.19 -0.08 0.01 2.62 2.79 3.00 3.17 3.25 3.50 3.75 3.81
V_2: -0.82 -0.79 -0.74 -0.68 -0.64 -0.60 -0.50 -0.29 2.11 2.18 2.24 2.33 2.64 2.72 2.85 2.98
0.5 of the way from Γ to C: -0.79 -0.78 -0.77 -0.68 -0.63 -0.62 -0.47 -0.31 2.07 2.22 2.23 2.32 2.65 2.73 2.88 2.93
0.5 of the way from C_2 to Y_2: -0.79 -0.76 -0.67 -0.67 -0.63 -0.59 -0.52 -0.38 2.14 2.17 2.21 2.26 2.64 2.67 2.93 3.03
0.5 of the way from Y_2 to Γ: -0.78 -0.76 -0.74 -0.65 -0.64 -0.59 -0.46 -0.35 2.07 2.21 2.24 2.31 2.62 2.72 2.83 3.06
0.5 of the way from Γ to M_2: -0.78 -0.66 -0.59 -0.56 -0.51 -0.50 -0.44 -0.25 2.65 2.74 2.91 2.98 3.04 3.16 3.34 3.40
0.5 of the way from M_2 to D: -0.47 -0.46 -0.36 -0.30 -0.22 -0.16 -0.09 -0.03 2.56 2.89 3.06 3.16 3.23 3.40 3.75 3.89
0.5 of the way from D_2 to A: -0.48 -0.47 -0.36 -0.33 -0.23 -0.19 -0.05 -0.01 2.63 2.93 2.96 3.06 3.37 3.38 3.79 3.80
0.5 of the way from A to Γ: -0.81 -0.66 -0.58 -0.57 -0.55 -0.52 -0.41 -0.23 2.71 2.76 2.88 2.93 3.12 3.13 3.34 3.40
0.5 of the way from L_2 to Γ: -0.80 -0.66 -0.61 -0.57 -0.54 -0.51 -0.41 -0.22 2.66 2.77 2.92 2.94 3.03 3.16 3.29 3.40
0.5 of the way from Γ to V_2: -0.78 -0.77 -0.76 -0.68 -0.62 -0.60 -0.46 -0.32 2.05 2.23 2.27 2.33 2.64 2.73 2.87 2.98
The bands nearest the valence top, in eV from it, for the down spin:
Γ: -2.62 -2.54 -2.53 -2.41 -2.19 -2.14 -2.12 -2.05 1.91 2.26 2.77 2.99 3.13 3.16 3.29 3.30
C: -2.74 -2.55 -2.53 -2.42 -2.40 -2.24 -2.23 -2.04 1.88 2.50 2.68 3.00 3.03 3.08 3.10 3.26
C_2: -2.74 -2.55 -2.53 -2.42 -2.40 -2.24 -2.23 -2.04 1.88 2.50 2.68 3.00 3.03 3.08 3.10 3.26
Y_2: -2.77 -2.59 -2.54 -2.41 -2.39 -2.24 -2.22 -2.04 1.87 2.47 2.67 3.04 3.04 3.08 3.11 3.25
M_2: -2.65 -2.56 -2.51 -2.14 -1.85 -1.84 -1.39 -1.38 2.68 2.85 3.20 3.26 3.47 3.52 3.63 3.67
D: -2.74 -2.62 -2.40 -2.15 -1.92 -1.86 -1.41 -1.34 2.74 2.81 3.19 3.30 3.32 3.49 3.62 3.76
D_2: -2.74 -2.62 -2.40 -2.15 -1.92 -1.86 -1.41 -1.34 2.74 2.81 3.19 3.30 3.32 3.49 3.62 3.76
A: -2.67 -2.58 -2.44 -2.08 -1.95 -1.75 -1.44 -1.32 2.67 2.90 3.12 3.34 3.40 3.51 3.62 3.68
L_2: -2.64 -2.54 -2.42 -2.30 -1.92 -1.87 -1.39 -1.33 2.73 2.84 3.21 3.30 3.36 3.53 3.56 3.61
V_2: -2.65 -2.58 -2.47 -2.40 -2.40 -2.29 -2.16 -2.06 1.96 2.44 2.73 2.93 3.03 3.10 3.20 3.35
0.5 of the way from Γ to C: -2.57 -2.57 -2.48 -2.43 -2.29 -2.25 -2.24 -2.04 1.95 2.46 2.78 2.87 3.06 3.08 3.22 3.29
0.5 of the way from C_2 to Y_2: -2.77 -2.58 -2.53 -2.41 -2.39 -2.24 -2.22 -2.04 1.87 2.48 2.67 3.03 3.03 3.08 3.10 3.25
0.5 of the way from Y_2 to Γ: -2.66 -2.61 -2.51 -2.39 -2.30 -2.22 -2.15 -2.04 1.94 2.23 2.84 2.94 3.10 3.13 3.17 3.31
0.5 of the way from Γ to M_2: -2.64 -2.44 -2.29 -2.25 -2.11 -2.10 -1.92 -1.77 2.37 2.68 2.93 3.03 3.17 3.21 3.30 3.41
0.5 of the way from M_2 to D: -2.63 -2.62 -2.44 -2.15 -1.88 -1.86 -1.39 -1.38 2.71 2.83 3.20 3.28 3.40 3.54 3.60 3.67
0.5 of the way from D_2 to A: -2.65 -2.62 -2.46 -2.10 -1.95 -1.78 -1.44 -1.32 2.70 2.86 3.13 3.32 3.34 3.52 3.61 3.69
0.5 of the way from A to Γ: -2.58 -2.44 -2.38 -2.19 -2.14 -2.02 -1.93 -1.79 2.36 2.70 2.91 3.06 3.18 3.23 3.31 3.34
0.5 of the way from L_2 to Γ: -2.59 -2.36 -2.33 -2.29 -2.19 -2.06 -1.87 -1.81 2.40 2.76 2.88 3.04 3.17 3.23 3.26 3.37
0.5 of the way from Γ to V_2: -2.59 -2.55 -2.52 -2.42 -2.27 -2.22 -2.15 -2.04 1.95 2.31 2.80 2.94 3.10 3.12 3.22 3.31
The density of states per eV and atom, smeared by 0.1 eV, against the energy in eV from the valence top. An orbital's share counts only what lies in the atoms' spheres. Energies with no states are left out. Columns: total, O p, Cr d, Se p, up, down.
-8.0: 0.52 0.25 0.01 0.13 0.26 0.26
-7.8: 0.21 0.10 0.00 0.05 0.07 0.13
-7.6: 0.14 0.06 0.00 0.03 0.11 0.03
-7.4: 0.48 0.22 0.02 0.09 0.31 0.16
-7.2: 0.65 0.31 0.02 0.13 0.29 0.36
-7.0: 0.48 0.22 0.02 0.09 0.27 0.21
-6.8: 0.65 0.30 0.03 0.12 0.36 0.29
-6.6: 0.71 0.32 0.03 0.13 0.36 0.35
-6.4: 0.59 0.27 0.03 0.10 0.30 0.29
-6.2: 0.43 0.20 0.03 0.06 0.20 0.24
-6.0: 0.43 0.21 0.03 0.04 0.22 0.21
-5.8: 0.48 0.24 0.03 0.05 0.29 0.18
-5.6: 0.49 0.25 0.04 0.04 0.25 0.24
-5.4: 0.49 0.26 0.05 0.03 0.20 0.29
-5.2: 0.34 0.18 0.05 0.01 0.17 0.17
-5.0: 0.32 0.17 0.06 0.01 0.22 0.10
-4.8: 0.40 0.22 0.06 0.01 0.26 0.13
-4.6: 0.63 0.35 0.09 0.01 0.39 0.24
-4.4: 0.51 0.30 0.06 0.01 0.21 0.30
-4.2: 0.73 0.44 0.07 0.01 0.31 0.42
-4.0: 0.80 0.49 0.06 0.01 0.41 0.39
-3.8: 0.75 0.46 0.05 0.01 0.36 0.38
-3.6: 0.83 0.52 0.05 0.02 0.41 0.42
-3.4: 0.92 0.59 0.05 0.02 0.47 0.45
-3.2: 0.94 0.61 0.05 0.02 0.48 0.46
-3.0: 0.91 0.61 0.05 0.02 0.43 0.49
-2.8: 0.85 0.58 0.04 0.02 0.42 0.44
-2.6: 0.82 0.56 0.03 0.02 0.37 0.45
-2.4: 0.73 0.50 0.03 0.02 0.33 0.39
-2.2: 0.71 0.49 0.02 0.03 0.34 0.36
-2.0: 0.50 0.33 0.03 0.03 0.18 0.32
-1.8: 0.23 0.13 0.02 0.02 0.13 0.10
-1.6: 0.21 0.11 0.02 0.02 0.09 0.11
-1.4: 0.15 0.07 0.03 0.01 0.07 0.08
-1.2: 0.03 0.01 0.01 0.00 0.02 0.01
-1.0: 0.36 0.05 0.26 0.01 0.36 0.00
-0.8: 0.75 0.11 0.54 0.01 0.75 0.00
-0.6: 0.62 0.10 0.44 0.01 0.62 0.00
-0.4: 0.47 0.08 0.34 0.01 0.47 0.00
-0.2: 0.30 0.06 0.21 0.00 0.30 0.00
0.0: 0.09 0.02 0.06 0.00 0.09 0.00
1.8: 0.01 0.00 0.01 0.00 0.00 0.01
2.0: 0.05 0.00 0.04 0.00 0.03 0.03
2.2: 0.16 0.01 0.11 0.01 0.09 0.07
2.4: 0.16 0.01 0.09 0.02 0.08 0.08
2.6: 0.44 0.05 0.21 0.06 0.30 0.14
2.8: 0.62 0.09 0.26 0.10 0.38 0.24
3.0: 0.75 0.10 0.37 0.10 0.41 0.35
3.2: 0.70 0.10 0.36 0.08 0.30 0.40
3.4: 0.71 0.10 0.37 0.07 0.28 0.43
3.6: 0.77 0.10 0.43 0.07 0.24 0.53
3.8: 0.97 0.13 0.55 0.08 0.29 0.68
4.0: 0.89 0.13 0.50 0.07 0.27 0.62
4.2: 0.59 0.09 0.31 0.05 0.15 0.44
4.4: 0.56 0.09 0.28 0.05 0.10 0.46
4.6: 0.55 0.11 0.24 0.06 0.15 0.41
4.8: 0.49 0.11 0.18 0.06 0.15 0.35
5.0: 0.50 0.12 0.13 0.09 0.23 0.28
5.2: 0.46 0.12 0.13 0.08 0.13 0.33
5.4: 0.44 0.11 0.16 0.06 0.06 0.38
5.6: 0.14 0.04 0.05 0.02 0.01 0.13
5.8: 0.02 0.01 0.01 0.00 0.00 0.02
6.0: 0.09 0.03 0.00 0.02 0.09 0.00
6.2: 0.27 0.08 0.01 0.04 0.23 0.03
6.4: 0.31 0.09 0.03 0.05 0.14 0.18
6.6: 0.39 0.11 0.04 0.06 0.17 0.21
6.8: 0.32 0.10 0.02 0.05 0.16 0.16
7.0: 0.27 0.08 0.02 0.04 0.07 0.20

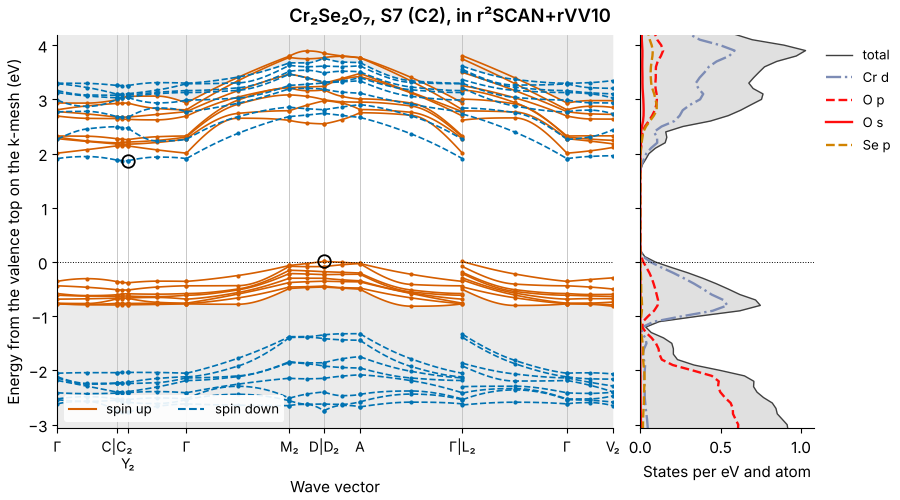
Bands and density of states of S7, in its cell of 22 atoms. The gap is 1.86 eV and indirect. The valence top lies at D with most weight on Cr d, and the conduction bottom at Y₂ with most on Cr d. Dots are calculated levels and lines join them in order of energy; only 16 bands round the valence top were kept for each spin, and any others lie in the grey areas. Rings mark the band edges.
